# The electronic structure of RbCu2BO3, state by state

The nominal charges in RbCu2BO3 are Rb +1, Cu +1, B +3 and O -2. A search with a learned interatomic potential found its low states, of which a few were chosen to stand for the rest. The states were relaxed in DFT (VASP 6.6.1, r²SCAN+rVV10, PAW, a cutoff of 600 eV, no spin-orbit coupling and no U), keeping their symmetry. They were picked by the potential's energies, as the lowest states of the close polymorphs and of some unlike ones, so some low states are left out. The relaxations used a coarser k-mesh than the final energies and bands. A structure is given by its space group, its conventional cell in Å and degrees, and one atom of each site, with its Wyckoff position and fractional coordinates. Wave vectors and meshes refer to the primitive cell that was calculated, which isn't always the one printed. An atom's neighbours are those within 1.2 times the distance of its nearest, with each distance scaled by the two atoms' covalent radii, and any within the sum of those radii.

S1, an ordered state, has 28 atoms in the cell that was calculated.
Its relaxation, from the learned potential's structure, with the volume in Å³/atom, the pressure in GPa, the largest force in eV/Å and the energy in meV/atom above the last step's:
17.446 -0.90 0.161 +1.60
17.225 -0.69 0.179 +1.43
17.211 +0.13 0.023 +0.18
17.380 -0.21 0.033 +0.18
17.381 -1.03 0.026 +0.14
17.187 -0.62 0.162 +1.50
17.280 -0.24 0.033 +0.08
17.273 -0.27 0.014 +0.01
17.234 -0.26 0.013 -0.03
17.190 -0.08 0.023 0.00
Relaxed:
Cmce; a 8.431, b 9.986, c 11.434, α 90.0, β 90.0, γ 90.0
Rb 8e 0.250 0.003 0.250
Cu 8f 0.500 0.252 0.122
Cu 4b 0.500 0.000 0.000
Cu 4a 0.000 0.000 0.000
B 8f 0.500 0.747 0.128
O 8f 0.500 0.683 0.730
O 8f 0.500 0.889 0.624
O 8f 0.500 0.321 0.476
Rb has 4 O at 2.77–2.82 Å; Cu has 2 O at 1.80–1.83 Å; B has 3 O at 1.35–1.41 Å.
By those neighbours, the Rb polyhedra share edges with one another and form chains; the Cu polyhedra share corners with one another and form isolated groups; no two B share an anion. All the bonds between cations and anions together form a three-dimensional network.

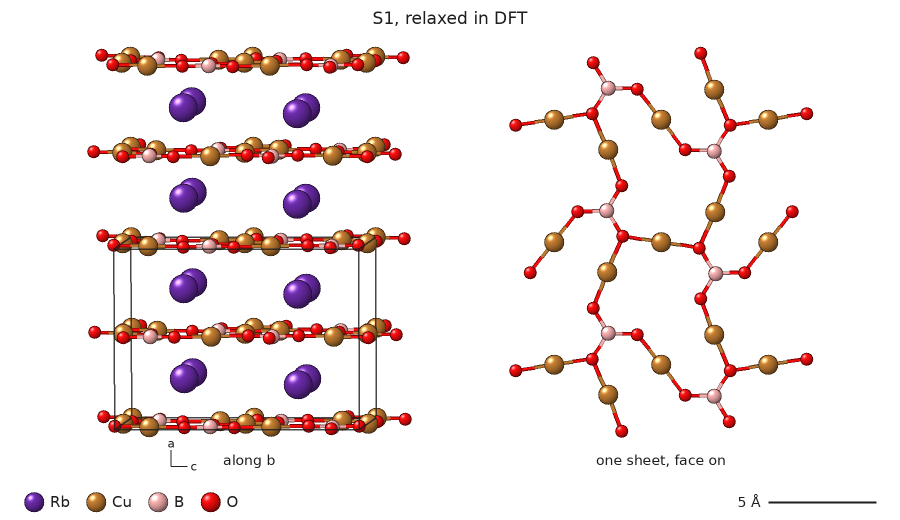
S1, relaxed in DFT, seen along b (left) and as one sheet, face on (right), with its conventional cell outlined. The bonds of Rb are left out.

Volume 17.19 Å³/atom. Energy +9.2 meV/atom above DFT's lowest, where the learned potential had 0.0 above its own lowest of these.
On the final k-mesh, 4×4×2, the largest force is 0.025 eV/Å.
The gap is 2.02 eV, and the smallest direct one 2.06 eV.
The valence top lies at Y, and is 69% Cu d, 17% O p and 13% Cu s. Its inverse masses along x, y and z are 0.10, 1.38 and 0.59 per electron mass.
The conduction bottom lies at Γ, and is 60% Cu d, 13% O s, 10% O p, 9% Rb s and 4% Cu s. Its inverse masses along x, y and z are 0.26, 0.88 and 1.44 per electron mass.
The relaxation and the bands in r²SCAN+rVV10 took 1389 s on 60 CPU cores (AMD EPYC).
In our DFT code, on that code's own k-mesh, r²SCAN without rVV10 gives a gap of 2.09 eV and the hybrid with 29.8% exact exchange 4.54 eV. That share is 1/ε∞, with ε∞ = 3.36 from r²SCAN's linear response for S13, since this one's own ε∞ wasn't calculated. Adding the shift gives 4.48 eV.
The bands nearest the valence top, in eV from it:
Γ: -1.06 -1.01 -0.88 -0.86 -0.68 -0.61 -0.48 -0.04 2.02 2.88 3.17 3.23 3.67 3.69 3.69 3.99
Y: -1.07 -1.00 -0.88 -0.83 -0.65 -0.61 -0.37 0.00 2.57 2.84 3.25 3.33 3.39 3.42 3.46 3.92
C_0: -1.07 -1.00 -0.88 -0.83 -0.66 -0.61 -0.38 0.00 2.52 2.88 3.23 3.33 3.38 3.44 3.51 3.89
SIGMA_0: -1.07 -1.00 -0.88 -0.83 -0.66 -0.61 -0.38 0.00 2.52 2.88 3.23 3.33 3.38 3.44 3.51 3.89
Z: -1.03 -1.03 -0.92 -0.92 -0.69 -0.69 -0.23 -0.23 2.38 2.38 3.41 3.41 3.49 3.49 4.05 4.05
A_0: -1.04 -1.04 -0.87 -0.87 -0.68 -0.68 -0.16 -0.16 2.86 2.86 3.12 3.12 3.40 3.40 3.72 3.72
E_0: -1.04 -1.04 -0.87 -0.87 -0.68 -0.68 -0.16 -0.16 2.86 2.86 3.12 3.12 3.40 3.40 3.72 3.72
T: -1.03 -1.03 -0.87 -0.87 -0.68 -0.68 -0.15 -0.15 2.91 2.91 3.10 3.10 3.38 3.38 3.71 3.71
S: -0.86 -0.86 -0.85 -0.85 -0.68 -0.68 -0.43 -0.43 2.52 2.52 3.23 3.23 3.62 3.62 3.85 3.85
R: -0.83 -0.83 -0.77 -0.77 -0.73 -0.73 -0.49 -0.49 2.72 2.72 2.94 2.94 3.74 3.74 3.85 3.85
0.5 of the way from Γ to Y: -0.91 -0.86 -0.84 -0.80 -0.69 -0.67 -0.44 -0.42 2.33 2.86 3.16 3.19 3.51 3.69 3.82 3.97
0.5 of the way from Y to C_0: -1.07 -1.00 -0.88 -0.83 -0.65 -0.61 -0.37 0.00 2.56 2.85 3.24 3.33 3.39 3.42 3.47 3.92
0.5 of the way from SIGMA_0 to Γ: -1.08 -1.01 -0.88 -0.85 -0.67 -0.61 -0.45 -0.04 2.15 3.08 3.10 3.29 3.36 3.66 3.71 3.85
0.5 of the way from Γ to Z: -1.05 -1.02 -1.01 -0.81 -0.68 -0.66 -0.40 -0.10 2.12 2.71 3.20 3.30 3.63 3.65 3.87 4.00
0.5 of the way from Z to A_0: -1.05 -1.05 -0.89 -0.89 -0.68 -0.68 -0.21 -0.21 2.49 2.49 3.35 3.35 3.56 3.56 3.71 3.71
0.5 of the way from E_0 to T: -1.03 -1.03 -0.87 -0.87 -0.68 -0.68 -0.16 -0.16 2.90 2.90 3.11 3.11 3.39 3.39 3.71 3.71
0.5 of the way from T to Y: -1.06 -1.02 -1.01 -0.77 -0.66 -0.66 -0.30 -0.04 2.67 2.93 3.20 3.23 3.38 3.38 3.56 3.85
0.5 of the way from Γ to S: -1.02 -0.89 -0.87 -0.85 -0.68 -0.64 -0.55 -0.16 2.14 2.97 3.04 3.26 3.59 3.66 3.84 3.86
0.5 of the way from S to R: -0.84 -0.84 -0.80 -0.80 -0.71 -0.71 -0.46 -0.46 2.59 2.59 3.10 3.10 3.67 3.67 3.87 3.87
0.5 of the way from R to Z: -0.94 -0.94 -0.88 -0.88 -0.71 -0.71 -0.33 -0.33 2.48 2.48 3.29 3.29 3.56 3.56 3.96 3.96
0.5 of the way from Z to T: -0.82 -0.82 -0.77 -0.77 -0.75 -0.75 -0.48 -0.48 2.64 2.64 3.15 3.15 3.60 3.60 3.97 3.97
The density of states per eV and atom, smeared by 0.1 eV, against the energy in eV from the valence top. An orbital's share counts only what lies in the atoms' spheres. Energies with no states are left out. Columns: total, B p, O p, Cu s, Cu p, Cu d, Rb d.
-8.0: 0.02 0.00 0.01 0.00 0.00 0.00 0.00
-7.8: 0.08 0.01 0.04 0.00 0.00 0.01 0.00
-7.6: 0.67 0.08 0.37 0.04 0.00 0.09 0.00
-7.4: 0.47 0.05 0.26 0.03 0.01 0.06 0.00
-7.2: 0.24 0.03 0.14 0.01 0.01 0.02 0.00
-7.0: 0.54 0.07 0.31 0.01 0.03 0.03 0.00
-6.8: 0.50 0.06 0.30 0.00 0.03 0.02 0.00
-6.6: 0.34 0.05 0.21 0.00 0.02 0.01 0.00
-6.4: 0.03 0.00 0.02 0.00 0.00 0.00 0.00
-6.2: 0.02 0.00 0.01 0.00 0.00 0.00 0.00
-6.0: 0.21 0.01 0.11 0.01 0.00 0.03 0.00
-5.8: 0.78 0.06 0.39 0.01 0.01 0.07 0.00
-5.6: 0.60 0.05 0.31 0.01 0.01 0.05 0.00
-5.4: 0.43 0.03 0.25 0.01 0.02 0.05 0.00
-5.2: 0.21 0.01 0.13 0.01 0.01 0.03 0.00
-5.0: 0.38 0.02 0.23 0.01 0.02 0.04 0.00
-4.8: 0.17 0.01 0.10 0.00 0.01 0.02 0.00
-4.6: 0.07 0.00 0.04 0.00 0.00 0.01 0.00
-4.4: 0.21 0.00 0.11 0.00 0.00 0.04 0.00
-4.2: 0.84 0.01 0.44 0.01 0.01 0.17 0.00
-4.0: 1.03 0.01 0.56 0.01 0.02 0.18 0.00
-3.8: 0.66 0.01 0.38 0.00 0.02 0.09 0.00
-3.6: 0.89 0.00 0.49 0.00 0.02 0.17 0.00
-3.4: 0.73 0.00 0.40 0.00 0.01 0.16 0.00
-3.2: 0.56 0.00 0.34 0.00 0.01 0.06 0.00
-3.0: 0.43 0.00 0.24 0.00 0.01 0.07 0.00
-2.8: 0.25 0.00 0.14 0.00 0.01 0.05 0.00
-2.6: 0.13 0.00 0.05 0.00 0.00 0.04 0.00
-2.4: 0.52 0.00 0.04 0.04 0.00 0.34 0.00
-2.2: 0.76 0.00 0.03 0.03 0.00 0.58 0.00
-2.0: 1.64 0.00 0.03 0.02 0.01 1.43 0.00
-1.8: 2.21 0.00 0.05 0.03 0.01 1.93 0.00
-1.6: 2.55 0.01 0.07 0.04 0.00 2.22 0.00
-1.4: 2.18 0.01 0.12 0.05 0.01 1.81 0.00
-1.2: 1.13 0.01 0.12 0.02 0.00 0.86 0.00
-1.0: 1.07 0.01 0.14 0.03 0.00 0.79 0.00
-0.8: 1.02 0.00 0.20 0.02 0.00 0.70 0.00
-0.6: 0.54 0.00 0.11 0.01 0.00 0.36 0.00
-0.4: 0.31 0.00 0.04 0.03 0.00 0.19 0.00
-0.2: 0.23 0.00 0.03 0.02 0.00 0.14 0.00
0.0: 0.07 0.00 0.01 0.01 0.00 0.04 0.00
2.0: 0.02 0.00 0.00 0.00 0.00 0.01 0.00
2.2: 0.06 0.00 0.00 0.00 0.00 0.02 0.00
2.4: 0.14 0.00 0.01 0.00 0.00 0.03 0.00
2.6: 0.21 0.00 0.02 0.01 0.01 0.04 0.00
2.8: 0.21 0.00 0.02 0.01 0.01 0.03 0.00
3.0: 0.27 0.00 0.03 0.01 0.02 0.03 0.01
3.2: 0.37 0.00 0.04 0.01 0.04 0.04 0.01
3.4: 0.34 0.00 0.03 0.01 0.04 0.04 0.01
3.6: 0.53 0.01 0.05 0.01 0.06 0.06 0.02
3.8: 0.50 0.01 0.05 0.02 0.05 0.07 0.02
4.0: 0.49 0.01 0.06 0.02 0.04 0.08 0.02
4.2: 0.52 0.01 0.06 0.02 0.04 0.07 0.03
4.4: 0.39 0.01 0.04 0.01 0.03 0.03 0.02
4.6: 0.31 0.01 0.03 0.01 0.03 0.02 0.01
4.8: 0.36 0.01 0.03 0.01 0.04 0.02 0.03
5.0: 0.24 0.00 0.02 0.01 0.02 0.01 0.02
5.2: 0.34 0.01 0.02 0.01 0.03 0.02 0.03
5.4: 0.29 0.01 0.02 0.01 0.03 0.02 0.03
5.6: 0.10 0.00 0.01 0.00 0.01 0.00 0.01
5.8: 0.10 0.00 0.01 0.00 0.01 0.01 0.01
6.0: 0.32 0.01 0.03 0.01 0.02 0.02 0.03
6.2: 0.37 0.02 0.04 0.02 0.02 0.02 0.03
6.4: 0.36 0.02 0.04 0.01 0.02 0.02 0.04
6.6: 0.33 0.03 0.03 0.01 0.02 0.01 0.04
6.8: 0.42 0.05 0.05 0.02 0.02 0.02 0.05
7.0: 0.31 0.03 0.03 0.02 0.02 0.01 0.03
7.2: 0.34 0.04 0.03 0.01 0.02 0.01 0.04
7.4: 0.41 0.04 0.04 0.02 0.03 0.01 0.05
7.6: 0.32 0.03 0.02 0.01 0.02 0.01 0.05
7.8: 0.54 0.04 0.04 0.01 0.03 0.01 0.10
8.0: 0.62 0.03 0.04 0.01 0.03 0.02 0.13
8.2: 0.50 0.02 0.03 0.01 0.02 0.01 0.10
8.4: 0.55 0.02 0.03 0.02 0.02 0.02 0.11
8.6: 0.40 0.01 0.02 0.01 0.02 0.01 0.08
8.8: 0.41 0.01 0.02 0.03 0.02 0.01 0.09
9.0: 0.50 0.01 0.02 0.02 0.02 0.01 0.12
9.2: 0.55 0.01 0.03 0.03 0.02 0.02 0.12
9.4: 0.48 0.01 0.02 0.02 0.02 0.01 0.13
9.6: 0.59 0.01 0.03 0.03 0.02 0.02 0.17
9.8: 0.49 0.01 0.02 0.02 0.02 0.01 0.14

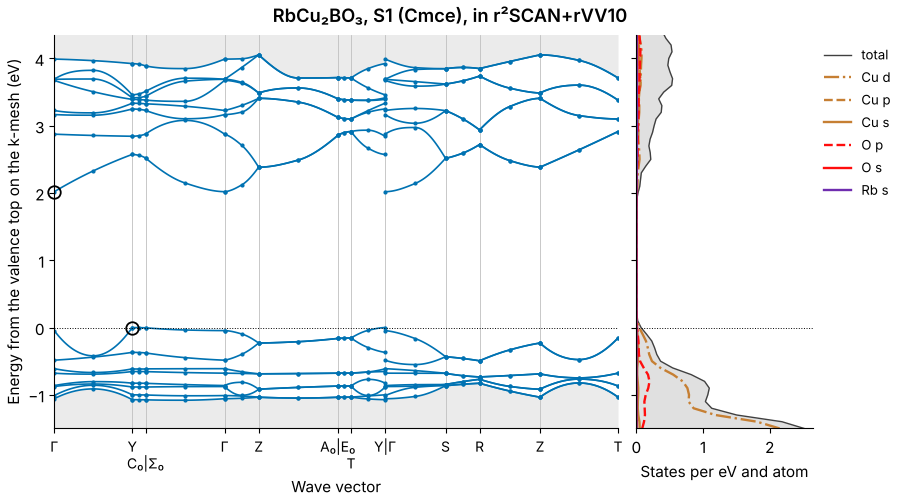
Bands and density of states of S1, in its cell of 28 atoms. The gap is 2.02 eV and indirect. The valence top lies at Y with most weight on Cu d, and the conduction bottom at Γ with most on Cu d. Dots are calculated levels and lines join them in order of energy; only 16 bands round the valence top were kept, and any others lie in the grey areas. Rings mark the band edges.

S13, an ordered state, has 28 atoms in the cell that was calculated.
Its relaxation, from the learned potential's structure, with the volume in Å³/atom, the pressure in GPa, the largest force in eV/Å and the energy in meV/atom above the last step's:
17.261 -0.96 0.239 +4.84
16.918 -0.61 0.253 +3.88
16.516 +0.19 0.057 +0.59
16.621 -0.13 0.081 +0.23
16.597 -0.10 0.043 +0.05
16.559 -0.07 0.025 0.00
Relaxed:
P21/c; a 7.965, b 6.221, c 11.076, α 90.0, β 122.3, γ 90.0
Rb 4e 0.797 0.772 0.865
Cu 2d 0.500 0.500 0.000
Cu 2b 0.500 0.000 0.000
Cu 4e 0.224 0.799 0.805
B 4e 0.710 0.241 0.420
O 4e 0.264 0.895 0.976
O 4e 0.578 0.078 0.379
O 4e 0.168 0.729 0.630
Rb has 7 O at 2.84–3.39 Å; Cu has 2 O at 1.79–1.87 Å; B has 3 O at 1.36–1.43 Å; Cu–Cu contacts of 2.45 Å.
By those neighbours, the Rb polyhedra share corners, edges and faces with one another and form sheets; the Cu polyhedra share corners with one another and form isolated groups; no two B share an anion. All the bonds between cations and anions together form a three-dimensional network.

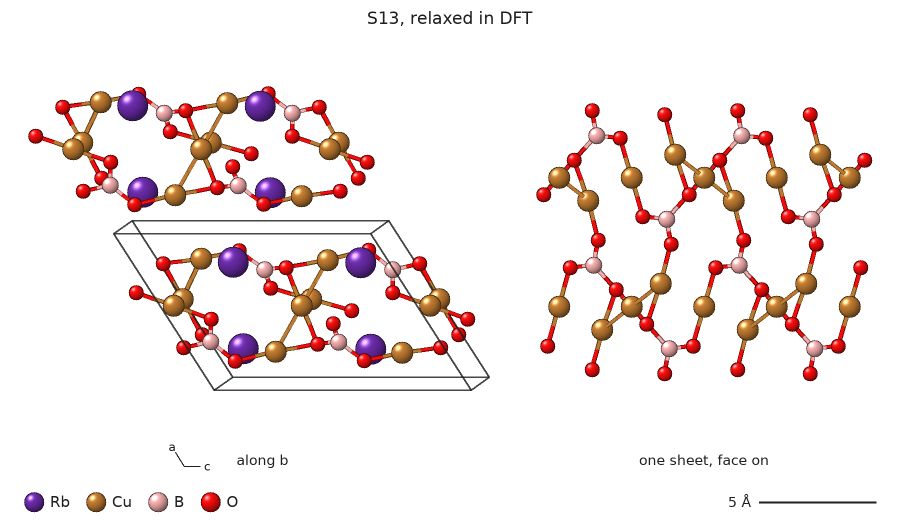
S13, relaxed in DFT, seen along b (left) and as one sheet, face on (right), with its conventional cell outlined. The bonds of Rb are left out.

Volume 16.56 Å³/atom. Energy +4.3 meV/atom above DFT's lowest, where the learned potential had +11.6 above its own lowest of these.
On the final k-mesh, 4×3×3, the largest force is 0.026 eV/Å.
The gap is 2.17 eV, and direct to within 0.005 eV.
The valence top lies at Γ, and is 70% Cu d, 17% O p and 12% Cu s. Its inverse masses along x, y and z are 0.22, 0.58 and 0.18 per electron mass.
The conduction bottom lies at Γ, and is 59% Cu d, 13% O s, 10% O p, 9% Rb s and 6% Cu s. Its inverse masses along x, y and z are 0.82, 0.59 and 1.13 per electron mass.
The relaxation and the bands in r²SCAN+rVV10 took 1055 s on 60 CPU cores (Intel(R) Xeon(R) Processor).
In our DFT code, on that code's own k-mesh, r²SCAN without rVV10 gives a gap of 2.21 eV and the hybrid with 29.8% exact exchange 4.64 eV. That share is 1/ε∞, with ε∞ = 3.36 from r²SCAN's linear response for this state. Adding the shift gives 4.60 eV.
The bands nearest the valence top, in eV from it:
Γ: -0.95 -0.82 -0.72 -0.63 -0.36 -0.26 -0.17 0.00 2.17 2.85 3.32 3.47 3.58 3.69 3.73 4.07
Z: -0.84 -0.84 -0.63 -0.63 -0.37 -0.37 -0.29 -0.29 2.69 2.69 3.21 3.21 3.36 3.36 3.98 3.98
D: -0.89 -0.89 -0.65 -0.65 -0.36 -0.36 -0.29 -0.29 2.85 2.85 3.04 3.04 3.48 3.48 3.90 3.90
B: -0.82 -0.82 -0.70 -0.70 -0.30 -0.30 -0.07 -0.07 2.60 2.60 3.17 3.17 3.69 3.69 3.84 3.84
A: -0.83 -0.83 -0.71 -0.71 -0.32 -0.32 -0.11 -0.11 2.57 2.57 3.20 3.20 3.48 3.48 3.93 3.93
E: -0.91 -0.91 -0.63 -0.63 -0.35 -0.35 -0.27 -0.27 2.92 2.92 3.07 3.07 3.20 3.20 3.88 3.88
C_2: -0.85 -0.85 -0.64 -0.64 -0.41 -0.41 -0.24 -0.24 2.91 2.91 3.11 3.11 3.17 3.17 3.87 3.87
Y_2: -0.93 -0.82 -0.69 -0.66 -0.47 -0.22 -0.16 -0.02 2.27 2.88 3.25 3.34 3.43 3.55 3.90 4.02
0.5 of the way from Γ to Z: -0.90 -0.80 -0.71 -0.60 -0.36 -0.31 -0.26 -0.12 2.31 3.01 3.17 3.25 3.48 3.57 3.82 3.90
0.5 of the way from Z to D: -0.86 -0.86 -0.64 -0.64 -0.36 -0.36 -0.29 -0.29 2.75 2.75 3.15 3.15 3.40 3.40 3.94 3.94
0.5 of the way from D to B: -0.84 -0.84 -0.67 -0.67 -0.35 -0.35 -0.17 -0.17 2.68 2.68 3.25 3.25 3.50 3.50 3.79 3.79
0.5 of the way from B to Γ: -0.88 -0.81 -0.72 -0.65 -0.34 -0.26 -0.14 -0.02 2.29 2.84 3.28 3.34 3.45 3.72 3.79 3.98
0.5 of the way from Γ to A: -0.89 -0.82 -0.72 -0.66 -0.35 -0.28 -0.15 -0.04 2.31 2.73 3.26 3.42 3.42 3.68 3.75 4.03
0.5 of the way from A to E: -0.86 -0.86 -0.67 -0.67 -0.35 -0.35 -0.18 -0.18 2.71 2.71 3.15 3.15 3.33 3.33 3.85 3.85
0.5 of the way from E to Z: -0.87 -0.87 -0.63 -0.63 -0.36 -0.36 -0.28 -0.28 2.80 2.80 3.14 3.14 3.27 3.27 3.94 3.94
0.5 of the way from Z to C_2: -0.84 -0.84 -0.64 -0.64 -0.36 -0.36 -0.29 -0.29 2.78 2.78 3.18 3.18 3.30 3.30 3.90 3.90
0.5 of the way from C_2 to Y_2: -0.91 -0.81 -0.69 -0.64 -0.47 -0.28 -0.23 -0.13 2.48 2.93 3.18 3.23 3.36 3.51 3.65 3.88
0.5 of the way from Y_2 to Γ: -0.94 -0.82 -0.70 -0.64 -0.41 -0.21 -0.19 -0.01 2.24 3.01 3.08 3.35 3.56 3.65 3.80 3.81
The density of states per eV and atom, smeared by 0.1 eV, against the energy in eV from the valence top. An orbital's share counts only what lies in the atoms' spheres. Energies with no states are left out. Columns: total, B p, O p, Cu p, Cu d, Rb d.
-8.0: 0.30 0.01 0.16 0.01 0.02 0.00
-7.8: 0.11 0.00 0.06 0.01 0.00 0.00
-7.6: 0.01 0.00 0.01 0.00 0.00 0.00
-7.4: 0.02 0.00 0.01 0.00 0.00 0.00
-7.2: 0.39 0.05 0.21 0.00 0.05 0.00
-7.0: 0.32 0.04 0.18 0.00 0.04 0.00
-6.8: 0.39 0.05 0.21 0.01 0.04 0.00
-6.6: 0.81 0.09 0.45 0.02 0.06 0.00
-6.4: 0.75 0.10 0.42 0.02 0.05 0.00
-6.2: 0.34 0.04 0.19 0.01 0.02 0.00
-6.0: 0.72 0.07 0.38 0.02 0.06 0.00
-5.8: 0.47 0.04 0.24 0.02 0.03 0.00
-5.6: 0.09 0.01 0.04 0.00 0.00 0.00
-5.4: 0.06 0.00 0.03 0.00 0.01 0.00
-5.2: 0.17 0.00 0.08 0.00 0.02 0.00
-5.0: 0.30 0.01 0.16 0.01 0.05 0.00
-4.8: 0.21 0.01 0.11 0.01 0.03 0.00
-4.6: 0.32 0.01 0.18 0.01 0.04 0.00
-4.4: 0.57 0.02 0.31 0.02 0.08 0.00
-4.2: 0.72 0.02 0.39 0.02 0.11 0.00
-4.0: 0.43 0.01 0.25 0.01 0.06 0.00
-3.8: 0.62 0.01 0.34 0.01 0.12 0.00
-3.6: 1.08 0.01 0.58 0.02 0.22 0.00
-3.4: 0.67 0.00 0.35 0.02 0.15 0.00
-3.2: 0.88 0.00 0.45 0.02 0.21 0.00
-3.0: 0.53 0.00 0.26 0.01 0.12 0.00
-2.8: 0.54 0.00 0.16 0.01 0.21 0.00
-2.6: 0.46 0.00 0.16 0.01 0.19 0.00
-2.4: 0.62 0.00 0.13 0.01 0.36 0.00
-2.2: 0.72 0.00 0.04 0.00 0.56 0.00
-2.0: 0.61 0.00 0.01 0.00 0.52 0.00
-1.8: 1.83 0.00 0.06 0.01 1.58 0.00
-1.6: 1.86 0.00 0.07 0.01 1.57 0.00
-1.4: 2.29 0.01 0.10 0.01 1.96 0.00
-1.2: 2.03 0.01 0.17 0.01 1.69 0.00
-1.0: 1.17 0.01 0.16 0.00 0.89 0.00
-0.8: 0.81 0.01 0.15 0.00 0.58 0.00
-0.6: 0.53 0.00 0.11 0.00 0.36 0.00
-0.4: 0.58 0.00 0.08 0.00 0.40 0.00
-0.2: 0.65 0.00 0.09 0.00 0.43 0.00
0.0: 0.17 0.00 0.02 0.00 0.10 0.00
0.2: 0.01 0.00 0.00 0.00 0.00 0.00
2.2: 0.04 0.00 0.00 0.00 0.01 0.00
2.4: 0.14 0.00 0.01 0.01 0.03 0.00
2.6: 0.12 0.00 0.01 0.01 0.02 0.00
2.8: 0.26 0.00 0.03 0.02 0.05 0.00
3.0: 0.31 0.00 0.03 0.02 0.06 0.00
3.2: 0.54 0.01 0.06 0.05 0.09 0.01
3.4: 0.46 0.01 0.05 0.05 0.07 0.01
3.6: 0.33 0.00 0.04 0.04 0.04 0.01
3.8: 0.40 0.00 0.05 0.05 0.07 0.01
4.0: 0.26 0.00 0.04 0.03 0.04 0.01
4.2: 0.15 0.00 0.02 0.02 0.01 0.01
4.4: 0.29 0.00 0.03 0.03 0.03 0.01
4.6: 0.27 0.00 0.03 0.03 0.03 0.01
4.8: 0.03 0.00 0.00 0.00 0.00 0.00
5.0: 0.18 0.00 0.01 0.03 0.01 0.01
5.2: 0.35 0.01 0.02 0.05 0.02 0.02
5.4: 0.29 0.01 0.02 0.03 0.02 0.02
5.6: 0.33 0.02 0.03 0.02 0.02 0.02
5.8: 0.35 0.03 0.04 0.02 0.02 0.02
6.0: 0.45 0.04 0.05 0.02 0.02 0.03
6.2: 0.49 0.05 0.07 0.02 0.02 0.04
6.4: 0.40 0.04 0.05 0.02 0.01 0.03
6.6: 0.27 0.02 0.03 0.01 0.01 0.03
6.8: 0.35 0.03 0.04 0.01 0.01 0.03
7.0: 0.27 0.01 0.02 0.01 0.01 0.03
7.2: 0.33 0.01 0.02 0.02 0.01 0.04
7.4: 0.39 0.02 0.03 0.02 0.02 0.05
7.6: 0.39 0.02 0.03 0.02 0.02 0.06
7.8: 0.35 0.01 0.02 0.02 0.01 0.06
8.0: 0.27 0.01 0.02 0.01 0.01 0.05
8.2: 0.54 0.01 0.03 0.02 0.02 0.12
8.4: 0.43 0.01 0.02 0.02 0.01 0.10
8.6: 0.46 0.02 0.02 0.02 0.01 0.12
8.8: 0.49 0.02 0.03 0.02 0.02 0.12
9.0: 0.47 0.02 0.03 0.02 0.01 0.12
9.2: 0.48 0.02 0.03 0.02 0.01 0.13
9.4: 0.60 0.02 0.03 0.03 0.02 0.16
9.6: 0.54 0.01 0.03 0.02 0.02 0.15
9.8: 0.64 0.02 0.03 0.03 0.02 0.18
10.0: 0.55 0.02 0.03 0.03 0.02 0.16
10.2: 0.57 0.01 0.03 0.03 0.01 0.18

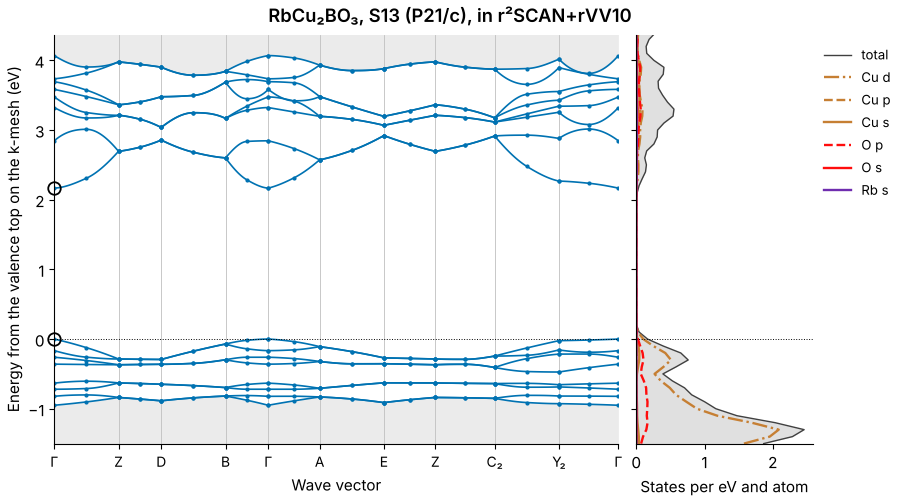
Bands and density of states of S13, in its cell of 28 atoms. The gap is 2.17 eV and direct. The valence top lies at Γ with most weight on Cu d, and the conduction bottom at Γ with most on Cu d. Dots are calculated levels and lines join them in order of energy; only 16 bands round the valence top were kept, and any others lie in the grey areas. Rings mark the band edges.

S2, an ordered state, has 28 atoms in the cell that was calculated.
Its relaxation, from the learned potential's structure, with the volume in Å³/atom, the pressure in GPa, the largest force in eV/Å and the energy in meV/atom above the last step's:
17.374 -0.86 0.157 +2.52
17.096 -0.54 0.148 +1.80
16.806 +0.08 0.037 +0.26
16.942 -0.05 0.048 +0.11
16.979 -0.26 0.012 +0.14
16.905 -0.09 0.055 +0.06
16.867 -0.12 0.022 +0.01
16.750 +0.02 0.026 0.00
Relaxed:
Pbam; a 9.915, b 11.477, c 4.122, α 90.0, β 90.0, γ 90.0
Rb 4g 0.506 0.261 0.000
Cu 2b 0.500 0.500 0.500
Cu 2d 0.000 0.500 0.500
Cu 4h 0.253 0.117 0.500
B 4h 0.256 0.868 0.500
O 4h 0.108 0.373 0.500
O 4h 0.321 0.471 0.500
O 4h 0.686 0.735 0.500
Rb has 4 O at 2.77–2.81 Å; Cu has 2 O at 1.80–1.83 Å; B has 3 O at 1.35–1.41 Å.
By those neighbours, the Rb polyhedra share edges with one another and form chains; the Cu polyhedra share corners with one another and form isolated groups; no two B share an anion. All the bonds between cations and anions together form a three-dimensional network.

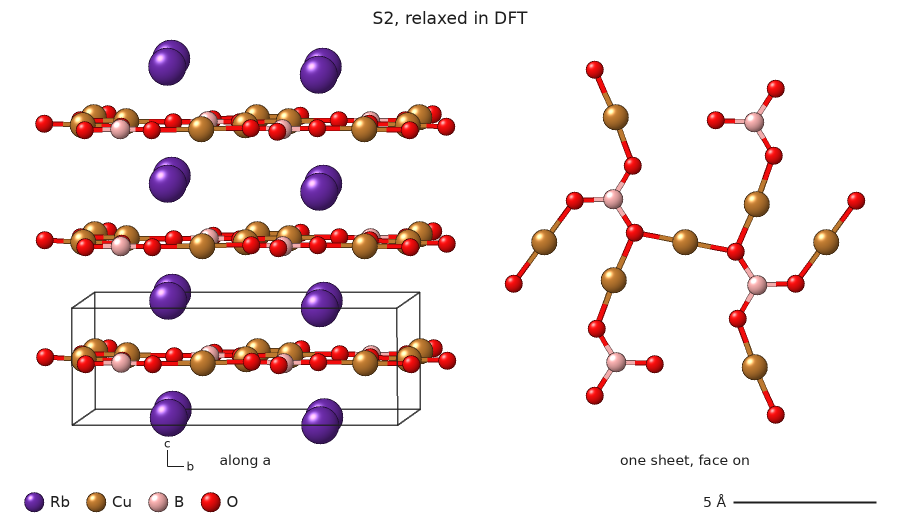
S2, relaxed in DFT, seen along a (left) and as one sheet, face on (right), with its conventional cell outlined. The bonds of Rb are left out.

Volume 16.75 Å³/atom. Energy +7.2 meV/atom above DFT's lowest, where the learned potential had +0.1 above its own lowest of these.
On the final k-mesh, 6×3×2, the largest force is 0.031 eV/Å.
The gap is 1.93 eV, and the smallest direct one 2.00 eV.
The valence top lies at Z, and is 69% Cu d, 18% O p and 12% Cu s. Its inverse masses along x, y and z are 1.30, 0.61 and 0.27 per electron mass.
The conduction bottom lies at Γ, and is 59% Cu d, 14% O s, 9% O p, 9% Rb s and 5% Cu s. Its inverse masses along x, y and z are 0.89, 1.49 and 0.56 per electron mass.
The relaxation and the bands in r²SCAN+rVV10 took 1566 s on 60 CPU cores (Intel(R) Xeon(R) Processor).
In our DFT code, on that code's own k-mesh, r²SCAN without rVV10 gives a gap of 1.98 eV and the hybrid with 29.8% exact exchange 4.27 eV. That share is 1/ε∞, with ε∞ = 3.36 from r²SCAN's linear response for S13, since this one's own ε∞ wasn't calculated. Adding the shift gives 4.23 eV.
The bands nearest the valence top, in eV from it:
Γ: -1.16 -1.06 -0.99 -0.84 -0.77 -0.76 -0.56 -0.20 1.93 2.66 2.92 2.97 3.17 3.32 3.38 3.69
X: -1.06 -1.06 -0.92 -0.92 -0.77 -0.77 -0.63 -0.63 2.23 2.23 3.03 3.03 3.32 3.32 3.49 3.49
S: -1.01 -1.01 -0.94 -0.94 -0.82 -0.82 -0.64 -0.64 2.43 2.43 2.71 2.71 3.47 3.47 3.50 3.50
Y: -1.11 -1.11 -0.99 -0.99 -0.77 -0.77 -0.35 -0.35 2.31 2.31 2.86 2.86 3.28 3.28 3.60 3.60
Z: -1.10 -1.08 -1.05 -0.92 -0.79 -0.72 -0.38 0.00 2.00 2.94 3.15 3.19 3.25 3.46 3.68 3.71
U: -0.94 -0.94 -0.85 -0.85 -0.82 -0.82 -0.38 -0.38 2.41 2.41 3.11 3.11 3.45 3.45 3.80 3.80
R: -1.03 -1.03 -0.84 -0.84 -0.73 -0.73 -0.43 -0.43 2.63 2.63 2.82 2.82 3.64 3.64 3.75 3.75
T: -1.09 -1.09 -1.07 -1.07 -0.77 -0.77 -0.16 -0.16 2.37 2.37 3.38 3.38 3.44 3.44 3.60 3.60
0.5 of the way from Γ to X: -1.12 -1.06 -0.98 -0.86 -0.78 -0.76 -0.64 -0.34 2.01 2.50 2.98 2.99 3.26 3.35 3.37 3.61
0.5 of the way from X to S: -1.04 -1.04 -0.93 -0.93 -0.79 -0.79 -0.64 -0.64 2.31 2.31 2.88 2.88 3.40 3.40 3.51 3.51
0.5 of the way from S to Y: -1.09 -1.09 -0.97 -0.97 -0.79 -0.79 -0.47 -0.47 2.36 2.36 2.80 2.80 3.35 3.35 3.58 3.58
0.5 of the way from Y to Γ: -1.15 -1.09 -1.07 -0.83 -0.80 -0.76 -0.49 -0.24 2.03 2.67 2.73 2.94 3.19 3.31 3.54 3.66
0.5 of the way from Γ to Z: -1.15 -1.08 -1.01 -0.88 -0.78 -0.74 -0.47 -0.11 2.11 3.00 3.01 3.11 3.26 3.38 3.51 3.63
0.5 of the way from Z to U: -1.08 -1.02 -0.91 -0.88 -0.82 -0.76 -0.45 -0.12 2.11 2.80 3.05 3.20 3.29 3.54 3.65 3.80
0.5 of the way from U to R: -0.98 -0.98 -0.83 -0.83 -0.79 -0.79 -0.41 -0.41 2.49 2.49 2.99 2.99 3.53 3.53 3.79 3.79
0.5 of the way from R to T: -1.05 -1.05 -0.94 -0.94 -0.80 -0.80 -0.27 -0.27 2.46 2.46 3.08 3.08 3.52 3.52 3.82 3.82
0.5 of the way from T to Z: -1.12 -1.10 -1.08 -0.91 -0.81 -0.73 -0.30 -0.04 2.10 2.71 3.19 3.27 3.43 3.49 3.58 3.68
0.5 of the way from X to U: -1.00 -1.00 -0.92 -0.92 -0.80 -0.80 -0.52 -0.52 2.40 2.40 3.18 3.18 3.45 3.45 3.60 3.60
0.5 of the way from Y to T: -1.11 -1.11 -1.01 -1.01 -0.77 -0.77 -0.26 -0.26 2.48 2.48 3.15 3.15 3.35 3.35 3.56 3.56
0.5 of the way from S to R: -0.98 -0.98 -0.91 -0.91 -0.81 -0.81 -0.55 -0.55 2.61 2.61 2.86 2.86 3.58 3.58 3.64 3.64
The density of states per eV and atom, smeared by 0.1 eV, against the energy in eV from the valence top. An orbital's share counts only what lies in the atoms' spheres. Energies with no states are left out. Columns: total, B p, O p, Cu s, Cu p, Cu d, Rb d.
-7.8: 0.23 0.03 0.13 0.01 0.00 0.03 0.00
-7.6: 0.86 0.10 0.48 0.05 0.01 0.11 0.00
-7.4: 0.24 0.03 0.13 0.01 0.01 0.02 0.00
-7.2: 0.48 0.06 0.28 0.01 0.02 0.03 0.00
-7.0: 0.42 0.05 0.25 0.01 0.02 0.02 0.00
-6.8: 0.46 0.06 0.27 0.00 0.03 0.01 0.00
-6.6: 0.17 0.02 0.11 0.00 0.01 0.00 0.00
-6.4: 0.01 0.00 0.01 0.00 0.00 0.00 0.00
-6.2: 0.14 0.01 0.07 0.01 0.00 0.02 0.00
-6.0: 0.48 0.04 0.24 0.01 0.00 0.05 0.00
-5.8: 0.69 0.06 0.34 0.00 0.01 0.06 0.00
-5.6: 0.52 0.04 0.28 0.01 0.01 0.05 0.00
-5.4: 0.32 0.02 0.19 0.01 0.01 0.04 0.00
-5.2: 0.31 0.02 0.19 0.01 0.02 0.03 0.00
-5.0: 0.28 0.01 0.17 0.01 0.02 0.03 0.00
-4.8: 0.10 0.01 0.06 0.00 0.01 0.01 0.00
-4.6: 0.10 0.00 0.05 0.00 0.00 0.02 0.00
-4.4: 0.55 0.01 0.28 0.00 0.01 0.11 0.00
-4.2: 0.94 0.01 0.50 0.01 0.02 0.17 0.00
-4.0: 0.93 0.01 0.52 0.01 0.02 0.14 0.00
-3.8: 0.59 0.00 0.34 0.00 0.01 0.10 0.00
-3.6: 1.04 0.00 0.55 0.00 0.02 0.24 0.00
-3.4: 0.51 0.00 0.29 0.00 0.01 0.08 0.00
-3.2: 0.51 0.00 0.30 0.00 0.01 0.06 0.00
-3.0: 0.42 0.00 0.23 0.00 0.02 0.09 0.00
-2.8: 0.17 0.00 0.07 0.00 0.01 0.05 0.00
-2.6: 0.52 0.00 0.06 0.04 0.01 0.33 0.00
-2.4: 1.16 0.00 0.03 0.04 0.01 0.93 0.00
-2.2: 1.25 0.00 0.03 0.03 0.01 1.06 0.00
-2.0: 1.77 0.00 0.05 0.03 0.01 1.52 0.00
-1.8: 2.10 0.00 0.07 0.02 0.00 1.82 0.00
-1.6: 1.81 0.01 0.09 0.04 0.01 1.51 0.00
-1.4: 1.88 0.01 0.13 0.03 0.01 1.54 0.00
-1.2: 0.99 0.01 0.11 0.03 0.00 0.75 0.00
-1.0: 1.15 0.01 0.18 0.02 0.00 0.82 0.00
-0.8: 0.84 0.00 0.17 0.01 0.00 0.57 0.00
-0.6: 0.29 0.00 0.04 0.02 0.00 0.19 0.00
-0.4: 0.30 0.00 0.04 0.03 0.00 0.19 0.00
-0.2: 0.17 0.00 0.02 0.02 0.00 0.11 0.00
0.0: 0.04 0.00 0.01 0.00 0.00 0.02 0.00
1.8: 0.01 0.00 0.00 0.00 0.00 0.00 0.00
2.0: 0.06 0.00 0.00 0.00 0.00 0.02 0.00
2.2: 0.12 0.00 0.01 0.00 0.01 0.03 0.00
2.4: 0.24 0.00 0.02 0.01 0.01 0.06 0.00
2.6: 0.22 0.00 0.02 0.01 0.01 0.04 0.00
2.8: 0.20 0.00 0.02 0.01 0.02 0.03 0.00
3.0: 0.34 0.00 0.03 0.01 0.04 0.04 0.01
3.2: 0.36 0.00 0.04 0.01 0.04 0.05 0.01
3.4: 0.54 0.01 0.06 0.01 0.05 0.08 0.02
3.6: 0.57 0.01 0.06 0.02 0.06 0.08 0.02
3.8: 0.24 0.00 0.02 0.01 0.03 0.03 0.01
4.0: 0.14 0.00 0.01 0.01 0.02 0.01 0.01
4.2: 0.19 0.00 0.02 0.01 0.02 0.02 0.01
4.4: 0.21 0.00 0.02 0.01 0.02 0.02 0.01
4.6: 0.37 0.01 0.03 0.02 0.03 0.04 0.02
4.8: 0.45 0.01 0.04 0.02 0.04 0.04 0.03
5.0: 0.49 0.01 0.05 0.01 0.04 0.03 0.04
5.2: 0.46 0.01 0.05 0.01 0.03 0.02 0.04
5.4: 0.45 0.02 0.06 0.01 0.03 0.02 0.04
5.6: 0.58 0.03 0.09 0.01 0.03 0.03 0.04
5.8: 0.31 0.02 0.03 0.01 0.03 0.01 0.02
6.0: 0.23 0.01 0.02 0.01 0.02 0.01 0.02
6.2: 0.19 0.02 0.01 0.00 0.02 0.01 0.02
6.4: 0.11 0.01 0.01 0.01 0.01 0.01 0.01
6.6: 0.16 0.01 0.01 0.01 0.01 0.01 0.02
6.8: 0.30 0.01 0.03 0.02 0.02 0.01 0.04
7.0: 0.34 0.03 0.03 0.02 0.02 0.01 0.05
7.2: 0.55 0.05 0.05 0.03 0.04 0.02 0.08
7.4: 0.51 0.03 0.03 0.02 0.03 0.02 0.10
7.6: 0.40 0.03 0.02 0.01 0.02 0.01 0.08
7.8: 0.35 0.03 0.03 0.00 0.01 0.01 0.07
8.0: 0.47 0.03 0.04 0.01 0.03 0.01 0.09
8.2: 0.55 0.02 0.03 0.01 0.03 0.01 0.12
8.4: 0.55 0.02 0.03 0.01 0.03 0.01 0.12
8.6: 0.40 0.02 0.02 0.01 0.01 0.01 0.10
8.8: 0.39 0.02 0.02 0.01 0.01 0.01 0.10
9.0: 0.46 0.01 0.02 0.02 0.02 0.01 0.10
9.2: 0.54 0.02 0.02 0.03 0.02 0.02 0.13
9.4: 0.51 0.01 0.02 0.03 0.02 0.02 0.13
9.6: 0.62 0.02 0.03 0.03 0.02 0.02 0.16
9.8: 0.52 0.01 0.03 0.03 0.02 0.02 0.15

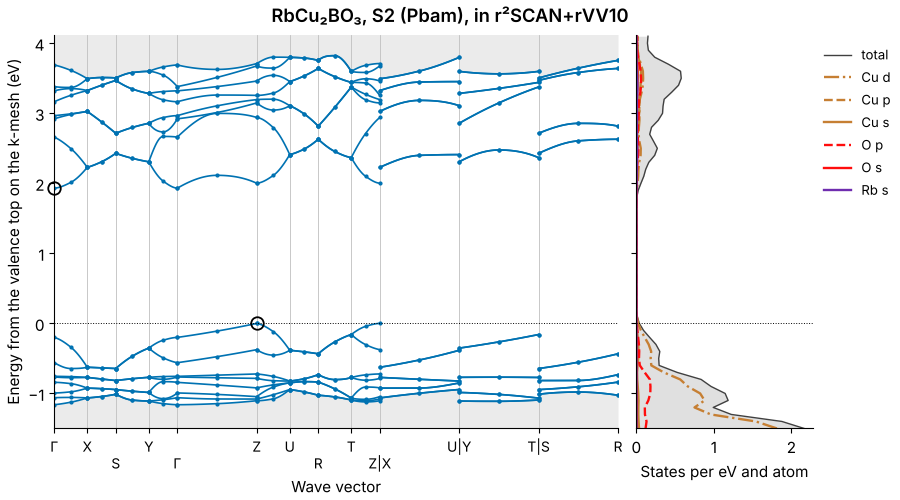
Bands and density of states of S2, in its cell of 28 atoms. The gap is 1.93 eV and indirect. The valence top lies at Z with most weight on Cu d, and the conduction bottom at Γ with most on Cu d. Dots are calculated levels and lines join them in order of energy; only 16 bands round the valence top were kept, and any others lie in the grey areas. Rings mark the band edges.

S3, an ordered state, has 28 atoms in the cell that was calculated.
Its relaxation, from the learned potential's structure, with the volume in Å³/atom, the pressure in GPa, the largest force in eV/Å and the energy in meV/atom above the last step's:
34.222 +0.20 0.013 -10295.09
34.567 -0.05 0.010 -10295.10
34.400 +0.07 0.007 -10295.21
34.212 +0.03 0.021 -10295.29
33.864 +0.32 0.033 -10295.52
33.521 +0.23 0.116 -10298.61
33.133 -0.32 0.275 -10303.46
32.737 -0.76 0.431 -10307.11
32.488 -0.84 0.442 -10309.54
32.659 -0.75 0.372 -10312.45
32.543 -0.21 0.543 -10312.24
32.400 -0.37 0.249 -10313.78
32.125 -0.12 0.501 -10313.94
32.067 +0.20 0.474 -10313.91
32.099 +0.07 0.152 -10314.53
32.077 +0.15 0.105 -10314.65
32.087 +0.20 0.099 -10314.66
32.125 +0.32 0.039 -10314.75
32.316 -0.09 0.122 -10314.48
32.214 -0.23 0.023 -10314.72
32.148 +0.02 0.070 -10314.78
32.124 -0.14 0.038 -10314.81
32.010 +0.01 0.157 -10314.72
16.062 -0.13 0.025 +0.01
15.784 +0.45 0.030 +0.35
16.027 -0.05 0.005 0.00
Relaxed:
C2221; a 7.971, b 11.324, c 9.943, α 90.0, β 90.0, γ 90.0
Rb 8c 0.498 0.304 0.503
Cu 4a 0.329 0.000 0.500
Cu 4a 0.333 0.000 0.000
Cu 8c 0.703 0.122 0.249
B 8c 0.711 0.870 0.256
O 8c 0.246 0.231 0.688
O 8c 0.306 0.973 0.320
O 8c 0.309 0.127 0.891
Rb has 4 O at 2.73–2.85 Å; Cu has 2 O at 1.81–1.83 Å; B has 3 O at 1.36–1.40 Å.
By those neighbours, the Rb polyhedra share edges with one another and form chains; the Cu polyhedra share corners with one another and form isolated groups; no two B share an anion. All the bonds between cations and anions together form a three-dimensional network.

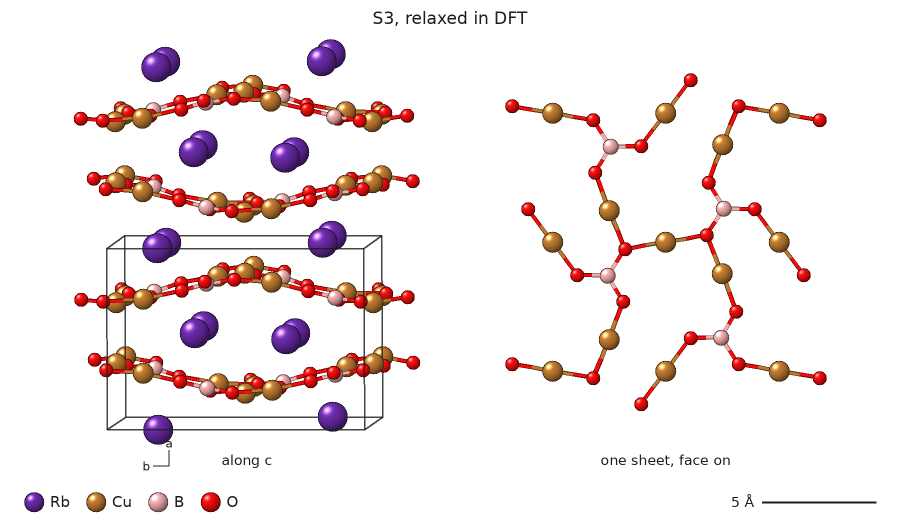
S3, relaxed in DFT, seen along c (left) and as one sheet, face on (right), with its conventional cell outlined. The bonds of Rb are left out.

Volume 16.03 Å³/atom. Energy 0.0 meV/atom above DFT's lowest, where the learned potential had +1.1 above its own lowest of these.
On the final k-mesh, 4×4×3, the largest force is 0.006 eV/Å.
The gap is 1.84 eV, and direct to within 0.005 eV.
The valence top lies at Γ, and is 68% Cu d, 20% O p and 11% Cu s. Its inverse masses along x, y and z are 0.37, 0.63 and 1.03 per electron mass.
The conduction bottom lies at Γ, and is 58% Cu d, 13% O s, 10% Rb s, 9% O p and 5% Cu s. Its inverse masses along x, y and z are 0.62, 1.45 and 0.94 per electron mass.
The relaxation and the bands in r²SCAN+rVV10 took 16195 s on 60 CPU cores (Intel(R) Xeon(R) Processor), not counting earlier runs of it.
In our DFT code, on that code's own k-mesh, r²SCAN without rVV10 gives a gap of 1.90 eV and the hybrid with 28.6% exact exchange 4.21 eV. That share is 1/ε∞, with ε∞ = 3.50 from r²SCAN's linear response for this state. Adding the shift gives 4.15 eV.
The bands nearest the valence top, in eV from it:
Γ: -1.06 -0.96 -0.92 -0.91 -0.81 -0.74 -0.69 0.00 1.84 2.62 2.81 2.92 3.00 3.05 3.83 4.06
Y: -1.10 -1.09 -0.99 -0.84 -0.84 -0.76 -0.40 -0.39 2.08 2.69 2.97 3.01 3.02 3.27 3.55 3.77
C_0: -1.13 -1.10 -0.99 -0.84 -0.84 -0.74 -0.50 -0.28 2.10 2.66 2.96 3.09 3.17 3.31 3.44 3.79
SIGMA_0: -1.13 -1.10 -0.99 -0.84 -0.84 -0.74 -0.50 -0.28 2.10 2.66 2.96 3.09 3.17 3.31 3.44 3.79
Z: -1.11 -1.11 -0.97 -0.97 -0.76 -0.76 -0.33 -0.33 2.17 2.17 2.81 2.81 3.21 3.21 3.99 3.99
A_0: -1.04 -1.04 -0.95 -0.95 -0.85 -0.85 -0.53 -0.53 2.45 2.45 2.91 2.91 3.18 3.18 3.83 3.83
E_0: -1.04 -1.04 -0.95 -0.95 -0.85 -0.85 -0.53 -0.53 2.45 2.45 2.91 2.91 3.18 3.18 3.83 3.83
T: -1.03 -1.03 -0.93 -0.93 -0.87 -0.87 -0.56 -0.56 2.47 2.47 2.84 2.84 3.12 3.12 3.88 3.88
S: -1.15 -1.02 -1.01 -0.85 -0.82 -0.80 -0.51 -0.22 2.36 2.48 2.67 3.07 3.27 3.42 3.74 3.75
R: -1.00 -1.00 -0.94 -0.94 -0.88 -0.88 -0.48 -0.48 2.54 2.54 2.74 2.74 3.29 3.29 3.93 3.93
0.2 of the way from Γ to Y: -1.09 -0.99 -0.91 -0.91 -0.81 -0.72 -0.69 -0.03 1.91 2.63 2.76 2.83 3.05 3.18 3.83 3.98
0.4 of the way from Γ to Y: -1.13 -1.03 -0.90 -0.89 -0.81 -0.79 -0.59 -0.11 2.08 2.50 2.69 2.94 3.10 3.31 3.81 3.82
0.6 of the way from Γ to Y: -1.07 -1.03 -0.94 -0.86 -0.85 -0.81 -0.48 -0.23 2.20 2.47 2.67 3.09 3.13 3.35 3.64 3.81
0.8 of the way from Γ to Y: -1.09 -1.04 -0.99 -0.85 -0.83 -0.79 -0.41 -0.34 2.12 2.68 2.71 3.04 3.23 3.25 3.56 3.79
0.2 of the way from Y to C_0: -1.10 -1.09 -0.99 -0.84 -0.84 -0.76 -0.41 -0.37 2.08 2.69 2.98 2.99 3.04 3.27 3.54 3.77
0.4 of the way from Y to C_0: -1.11 -1.09 -0.99 -0.84 -0.84 -0.76 -0.44 -0.35 2.09 2.68 2.98 3.01 3.07 3.27 3.51 3.77
0.6 of the way from Y to C_0: -1.12 -1.09 -0.99 -0.84 -0.84 -0.75 -0.46 -0.32 2.09 2.67 2.97 3.05 3.10 3.27 3.48 3.78
0.8 of the way from Y to C_0: -1.13 -1.10 -0.99 -0.84 -0.84 -0.75 -0.48 -0.30 2.10 2.66 2.96 3.08 3.14 3.29 3.45 3.78
0.2 of the way from SIGMA_0 to Γ: -1.11 -1.10 -1.00 -0.84 -0.83 -0.73 -0.57 -0.21 2.09 2.67 2.96 3.00 3.23 3.33 3.62 3.79
0.4 of the way from SIGMA_0 to Γ: -1.09 -1.06 -1.01 -0.85 -0.82 -0.71 -0.63 -0.14 2.04 2.69 2.88 2.96 3.19 3.27 3.78 3.91
0.6 of the way from SIGMA_0 to Γ: -1.06 -1.01 -1.01 -0.86 -0.81 -0.70 -0.68 -0.07 1.95 2.68 2.81 2.95 3.10 3.18 3.79 4.11
0.8 of the way from SIGMA_0 to Γ: -1.06 -0.98 -0.96 -0.88 -0.81 -0.72 -0.69 -0.02 1.88 2.64 2.81 2.93 3.02 3.09 3.81 4.09
0.2 of the way from Γ to Z: -1.07 -1.00 -0.92 -0.85 -0.80 -0.76 -0.68 -0.02 1.86 2.59 2.81 2.94 2.95 3.11 3.85 4.06
0.4 of the way from Γ to Z: -1.11 -1.01 -0.94 -0.82 -0.79 -0.77 -0.64 -0.06 1.90 2.52 2.79 2.89 3.01 3.19 3.91 4.04
0.6 of the way from Γ to Z: -1.16 -1.00 -0.95 -0.90 -0.78 -0.75 -0.56 -0.13 1.97 2.41 2.79 2.85 3.08 3.23 3.98 4.03
0.8 of the way from Γ to Z: -1.19 -1.02 -0.97 -0.97 -0.77 -0.75 -0.45 -0.23 2.06 2.29 2.80 2.83 3.15 3.24 3.98 4.01
0.2 of the way from Z to A_0: -1.10 -1.10 -0.97 -0.97 -0.77 -0.77 -0.35 -0.35 2.20 2.20 2.84 2.84 3.21 3.21 3.96 3.96
0.4 of the way from Z to A_0: -1.09 -1.09 -0.97 -0.97 -0.78 -0.78 -0.39 -0.39 2.26 2.26 2.91 2.91 3.22 3.22 3.90 3.90
0.6 of the way from Z to A_0: -1.08 -1.08 -0.96 -0.96 -0.80 -0.80 -0.45 -0.45 2.33 2.33 2.97 2.97 3.22 3.22 3.86 3.86
0.8 of the way from Z to A_0: -1.06 -1.06 -0.96 -0.96 -0.83 -0.83 -0.49 -0.49 2.40 2.40 2.97 2.97 3.21 3.21 3.83 3.83
0.2 of the way from E_0 to T: -1.04 -1.04 -0.94 -0.94 -0.86 -0.86 -0.54 -0.54 2.46 2.46 2.89 2.89 3.16 3.16 3.84 3.84
0.4 of the way from E_0 to T: -1.03 -1.03 -0.94 -0.94 -0.87 -0.87 -0.55 -0.55 2.46 2.46 2.87 2.87 3.15 3.15 3.85 3.85
0.6 of the way from E_0 to T: -1.03 -1.03 -0.93 -0.93 -0.87 -0.87 -0.55 -0.55 2.47 2.47 2.85 2.85 3.13 3.13 3.86 3.86
0.8 of the way from E_0 to T: -1.03 -1.03 -0.93 -0.93 -0.87 -0.87 -0.56 -0.56 2.47 2.47 2.84 2.84 3.12 3.12 3.87 3.87
0.2 of the way from T to Y: -1.05 -1.05 -1.01 -0.89 -0.85 -0.82 -0.57 -0.52 2.34 2.61 2.81 2.87 3.07 3.17 3.84 3.90
0.4 of the way from T to Y: -1.12 -1.07 -1.01 -0.88 -0.81 -0.79 -0.54 -0.47 2.23 2.75 2.77 2.90 3.04 3.23 3.70 3.88
0.6 of the way from T to Y: -1.11 -1.08 -1.00 -0.86 -0.81 -0.78 -0.47 -0.43 2.15 2.73 2.88 2.94 3.02 3.27 3.58 3.87
0.8 of the way from T to Y: -1.10 -1.09 -0.99 -0.85 -0.83 -0.76 -0.41 -0.41 2.10 2.70 2.96 2.98 3.02 3.29 3.53 3.83
0.2 of the way from Γ to S: -1.07 -0.97 -0.94 -0.89 -0.81 -0.72 -0.70 -0.02 1.88 2.64 2.79 2.88 3.02 3.12 3.82 4.06
0.4 of the way from Γ to S: -1.09 -1.01 -0.96 -0.87 -0.81 -0.72 -0.67 -0.06 1.97 2.67 2.75 2.87 3.07 3.24 3.79 4.04
0.6 of the way from Γ to S: -1.13 -1.04 -0.98 -0.86 -0.81 -0.76 -0.60 -0.12 2.10 2.64 2.71 2.94 3.13 3.36 3.77 3.92
0.8 of the way from Γ to S: -1.14 -1.05 -0.99 -0.85 -0.82 -0.79 -0.54 -0.19 2.25 2.56 2.68 3.03 3.21 3.42 3.75 3.80
0.2 of the way from S to R: -1.15 -1.02 -1.01 -0.86 -0.81 -0.80 -0.52 -0.23 2.37 2.49 2.68 3.04 3.29 3.39 3.76 3.77
0.4 of the way from S to R: -1.15 -1.01 -1.01 -0.87 -0.82 -0.77 -0.57 -0.27 2.39 2.52 2.69 2.96 3.31 3.34 3.81 3.81
0.6 of the way from S to R: -1.14 -1.00 -1.00 -0.89 -0.84 -0.76 -0.60 -0.33 2.44 2.55 2.70 2.88 3.30 3.32 3.87 3.87
0.8 of the way from S to R: -1.08 -0.98 -0.97 -0.92 -0.86 -0.83 -0.56 -0.40 2.49 2.56 2.71 2.81 3.28 3.31 3.91 3.92
0.2 of the way from R to Z: -1.01 -1.01 -0.94 -0.94 -0.87 -0.87 -0.47 -0.47 2.48 2.48 2.78 2.78 3.28 3.28 3.92 3.92
0.4 of the way from R to Z: -1.03 -1.03 -0.95 -0.95 -0.83 -0.83 -0.43 -0.43 2.37 2.37 2.82 2.82 3.25 3.25 3.93 3.93
0.6 of the way from R to Z: -1.07 -1.07 -0.96 -0.96 -0.80 -0.80 -0.38 -0.38 2.27 2.27 2.83 2.83 3.22 3.22 3.94 3.94
0.8 of the way from R to Z: -1.09 -1.09 -0.97 -0.97 -0.77 -0.77 -0.34 -0.34 2.20 2.20 2.81 2.81 3.21 3.21 3.97 3.97
0.2 of the way from Z to T: -1.07 -1.07 -0.97 -0.97 -0.79 -0.79 -0.35 -0.35 2.23 2.23 2.78 2.78 3.21 3.21 3.98 3.98
0.4 of the way from Z to T: -1.01 -1.01 -0.95 -0.95 -0.86 -0.86 -0.41 -0.41 2.36 2.36 2.71 2.71 3.22 3.22 3.97 3.97
0.6 of the way from Z to T: -0.99 -0.99 -0.93 -0.93 -0.90 -0.90 -0.48 -0.48 2.49 2.49 2.67 2.67 3.21 3.21 3.95 3.95
0.8 of the way from Z to T: -1.02 -1.02 -0.94 -0.94 -0.87 -0.87 -0.54 -0.54 2.49 2.49 2.76 2.76 3.16 3.16 3.90 3.90
The density of states per eV and atom, smeared by 0.1 eV, against the energy in eV from the valence top. An orbital's share counts only what lies in the atoms' spheres. Energies with no states are left out. Columns: total, B p, O p, Cu p, Cu d, Rb d.
-7.8: 0.15 0.02 0.08 0.00 0.02 0.00
-7.6: 0.70 0.08 0.39 0.01 0.09 0.00
-7.4: 0.44 0.05 0.24 0.01 0.05 0.00
-7.2: 0.39 0.05 0.22 0.02 0.03 0.00
-7.0: 0.52 0.07 0.30 0.03 0.03 0.00
-6.8: 0.52 0.07 0.31 0.03 0.01 0.00
-6.6: 0.14 0.02 0.08 0.01 0.00 0.00
-6.4: 0.07 0.01 0.03 0.00 0.01 0.00
-6.2: 0.44 0.04 0.21 0.01 0.03 0.00
-6.0: 0.32 0.03 0.16 0.01 0.03 0.00
-5.8: 0.32 0.02 0.17 0.01 0.03 0.00
-5.6: 0.38 0.03 0.21 0.01 0.04 0.00
-5.4: 0.28 0.02 0.15 0.01 0.03 0.00
-5.2: 0.39 0.02 0.22 0.01 0.05 0.00
-5.0: 0.44 0.02 0.26 0.02 0.05 0.00
-4.8: 0.20 0.01 0.12 0.01 0.03 0.00
-4.6: 0.09 0.00 0.05 0.00 0.02 0.00
-4.4: 0.56 0.01 0.28 0.01 0.12 0.00
-4.2: 0.98 0.01 0.52 0.02 0.19 0.00
-4.0: 0.97 0.01 0.54 0.02 0.15 0.00
-3.8: 0.55 0.00 0.30 0.01 0.10 0.00
-3.6: 0.91 0.00 0.48 0.02 0.21 0.00
-3.4: 0.61 0.00 0.33 0.01 0.11 0.00
-3.2: 0.49 0.00 0.27 0.01 0.08 0.00
-3.0: 0.41 0.00 0.20 0.01 0.10 0.00
-2.8: 0.50 0.00 0.12 0.01 0.21 0.00
-2.6: 0.44 0.00 0.04 0.01 0.26 0.00
-2.4: 0.95 0.00 0.02 0.00 0.79 0.00
-2.2: 1.31 0.00 0.03 0.01 1.11 0.00
-2.0: 2.06 0.00 0.04 0.01 1.82 0.00
-1.8: 1.91 0.01 0.08 0.01 1.66 0.00
-1.6: 1.95 0.01 0.11 0.01 1.68 0.00
-1.4: 1.39 0.01 0.12 0.01 1.13 0.00
-1.2: 1.33 0.01 0.15 0.01 0.99 0.00
-1.0: 1.00 0.00 0.18 0.00 0.69 0.00
-0.8: 0.88 0.00 0.18 0.00 0.58 0.00
-0.6: 0.36 0.00 0.06 0.00 0.23 0.00
-0.4: 0.22 0.00 0.03 0.00 0.14 0.00
-0.2: 0.16 0.00 0.03 0.00 0.10 0.00
0.0: 0.04 0.00 0.01 0.00 0.02 0.00
1.8: 0.01 0.00 0.00 0.00 0.00 0.00
2.0: 0.07 0.00 0.01 0.00 0.02 0.00
2.2: 0.17 0.00 0.01 0.01 0.04 0.00
2.4: 0.19 0.00 0.02 0.01 0.04 0.00
2.6: 0.34 0.00 0.03 0.03 0.06 0.01
2.8: 0.43 0.01 0.04 0.05 0.06 0.01
3.0: 0.28 0.00 0.03 0.02 0.05 0.01
3.2: 0.44 0.01 0.05 0.04 0.07 0.01
3.4: 0.22 0.00 0.03 0.02 0.03 0.01
3.6: 0.09 0.00 0.01 0.01 0.01 0.00
3.8: 0.40 0.01 0.04 0.04 0.05 0.02
4.0: 0.41 0.01 0.04 0.04 0.05 0.02
4.2: 0.25 0.01 0.02 0.03 0.02 0.01
4.4: 0.36 0.01 0.03 0.04 0.03 0.02
4.6: 0.40 0.01 0.04 0.05 0.03 0.03
4.8: 0.32 0.00 0.03 0.03 0.02 0.03
5.0: 0.36 0.01 0.04 0.02 0.03 0.03
5.2: 0.47 0.02 0.05 0.03 0.03 0.04
5.4: 0.32 0.01 0.04 0.02 0.02 0.03
5.6: 0.24 0.01 0.02 0.02 0.01 0.02
5.8: 0.32 0.02 0.03 0.02 0.01 0.03
6.0: 0.34 0.02 0.05 0.02 0.01 0.03
6.2: 0.37 0.02 0.05 0.02 0.02 0.04
6.4: 0.30 0.02 0.03 0.02 0.01 0.04
6.6: 0.23 0.02 0.02 0.01 0.01 0.03
6.8: 0.33 0.03 0.03 0.02 0.01 0.04
7.0: 0.27 0.02 0.02 0.02 0.01 0.04
7.2: 0.31 0.02 0.03 0.02 0.01 0.05
7.4: 0.38 0.03 0.03 0.02 0.02 0.06
7.6: 0.38 0.03 0.03 0.02 0.01 0.06
7.8: 0.31 0.03 0.02 0.02 0.01 0.06
8.0: 0.37 0.03 0.02 0.02 0.01 0.08
8.2: 0.39 0.02 0.02 0.02 0.01 0.08
8.4: 0.40 0.02 0.02 0.02 0.01 0.09
8.6: 0.48 0.02 0.03 0.02 0.01 0.12
8.8: 0.64 0.02 0.03 0.03 0.02 0.18
9.0: 0.53 0.02 0.02 0.02 0.01 0.16
9.2: 0.58 0.02 0.03 0.02 0.02 0.17
9.4: 0.54 0.01 0.03 0.02 0.02 0.16
9.6: 0.59 0.01 0.03 0.02 0.02 0.18
9.8: 0.45 0.01 0.02 0.02 0.01 0.13
10.0: 0.42 0.01 0.02 0.02 0.01 0.11
10.2: 0.50 0.01 0.02 0.02 0.01 0.14
10.4: 0.55 0.01 0.03 0.03 0.02 0.15
10.6: 0.51 0.01 0.02 0.03 0.02 0.14
10.8: 0.57 0.01 0.03 0.03 0.02 0.16
11.0: 0.49 0.01 0.02 0.03 0.02 0.13
11.2: 0.47 0.01 0.02 0.03 0.01 0.11
11.4: 0.45 0.01 0.02 0.03 0.01 0.11
11.6: 0.42 0.01 0.02 0.03 0.01 0.09
11.8: 0.47 0.01 0.02 0.04 0.02 0.09
12.0: 0.47 0.01 0.03 0.04 0.02 0.09
12.2: 0.36 0.01 0.02 0.03 0.01 0.06
12.4: 0.42 0.01 0.02 0.03 0.02 0.06

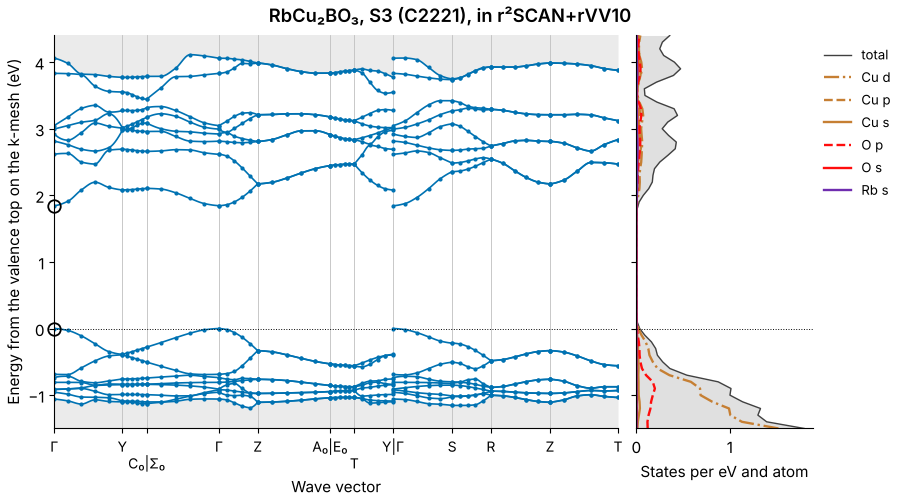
Bands and density of states of S3, in its cell of 28 atoms. The gap is 1.84 eV and direct. The valence top lies at Γ with most weight on Cu d, and the conduction bottom at Γ with most on Cu d. Dots are calculated levels and lines join them in order of energy; only 16 bands round the valence top were kept, and any others lie in the grey areas. Rings mark the band edges.

S4, an ordered state, has 14 atoms in the cell that was calculated.
Its relaxation, from the learned potential's structure, with the volume in Å³/atom, the pressure in GPa, the largest force in eV/Å and the energy in meV/atom above the last step's:
17.561 -0.91 0.221 +1.17
17.255 -0.71 0.222 +1.08
17.284 +0.06 0.058 +0.02
17.332 -0.13 0.008 -0.01
17.290 -0.03 0.015 0.00
Relaxed:
Imma; a 5.840, b 8.497, c 9.757, α 90.0, β 90.0, γ 90.0
Rb 4a 0.000 0.000 0.000
Cu 4c 0.250 0.750 0.750
Cu 4d 0.750 0.250 0.750
B 4e 0.000 0.750 0.505
O 8i 0.792 0.250 0.434
O 4e 0.000 0.250 0.640
Rb has 4 O at 2.80 Å; Cu has 2 O at 1.81 Å; B has 3 O at 1.35–1.42 Å.
By those neighbours, the Rb polyhedra share edges with one another and form chains; the Cu polyhedra share corners with one another and form isolated groups and chains; no two B share an anion. All the bonds between cations and anions together form a three-dimensional network.

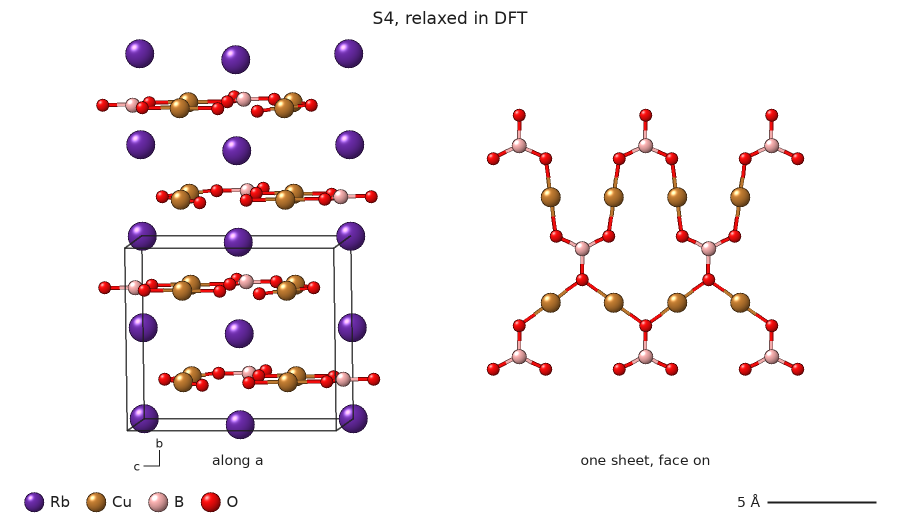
S4, relaxed in DFT, seen along a (left) and as one sheet, face on (right), with its conventional cell outlined. The bonds of Rb are left out.

Volume 17.29 Å³/atom. Energy +13.7 meV/atom above DFT's lowest, where the learned potential had +2.0 above its own lowest of these.
On the final k-mesh, 5×4×4, the largest force is 0.013 eV/Å.
The gap is 1.58 eV, and direct.
The valence top lies at Γ, and is 72% Cu d, 16% O p and 11% Cu s. Its inverse masses along x, y and z are 1.68, 0.17 and 0.46 per electron mass.
The conduction bottom lies at Γ, and is 63% Cu d, 14% O s, 7% Rb s, 6% Cu s and 5% O p. Its inverse masses along x, y and z are 1.22, 0.45 and 1.68 per electron mass.
The relaxation and the bands in r²SCAN+rVV10 took 918 s on 16 CPU cores (AMD EPYC).
In our DFT code, on that code's own k-mesh, r²SCAN without rVV10 gives a gap of 1.63 eV and the hybrid with 29.8% exact exchange 4.11 eV. That share is 1/ε∞, with ε∞ = 3.36 from r²SCAN's linear response for S13, since this one's own ε∞ wasn't calculated. Adding the shift gives 4.06 eV.
The bands nearest the valence top, in eV from it:
Γ: -1.55 -1.48 -1.44 -1.10 -1.01 -0.87 -0.83 0.00 1.58 3.01 3.36 4.28 4.37 4.88 5.16 5.32
X: -1.50 -1.44 -1.43 -1.02 -1.00 -0.83 -0.79 -0.09 1.94 2.40 3.07 3.23 3.88 4.02 4.10 5.06
F_2: -1.52 -1.49 -1.48 -1.25 -1.19 -0.96 -0.93 -0.76 2.42 3.04 3.36 3.40 3.79 3.92 4.50 5.44
SIGMA_0: -1.52 -1.49 -1.48 -1.25 -1.19 -0.96 -0.93 -0.76 2.42 3.04 3.36 3.40 3.79 3.92 4.50 5.44
Y_0: -1.50 -1.44 -1.43 -1.02 -1.00 -0.83 -0.79 -0.09 1.93 2.44 3.14 3.25 3.86 4.06 4.13 5.08
U_0: -1.50 -1.44 -1.43 -1.02 -1.00 -0.83 -0.79 -0.09 1.93 2.44 3.14 3.25 3.86 4.06 4.13 5.08
R: -1.66 -1.65 -1.49 -1.35 -1.20 -1.02 -0.99 -0.94 2.77 2.98 3.14 3.65 3.68 4.76 4.88 5.55
W: -1.66 -1.66 -1.45 -1.45 -1.14 -1.14 -0.96 -0.96 2.98 2.98 3.19 3.19 4.65 4.65 5.13 5.13
S: -1.51 -1.44 -1.25 -1.07 -1.04 -0.90 -0.83 -0.13 2.19 2.48 3.38 3.44 4.38 4.80 4.85 5.07
T: -1.64 -1.64 -1.46 -1.46 -1.11 -1.11 -0.99 -0.99 2.82 2.82 3.55 3.55 4.46 4.46 5.22 5.22
0.25 of the way from Γ to X: -1.50 -1.45 -1.44 -1.07 -0.96 -0.92 -0.86 -0.04 1.74 2.82 3.31 3.98 4.30 4.98 5.07 5.15
0.5 of the way from Γ to X: -1.51 -1.44 -1.25 -1.08 -1.04 -0.89 -0.83 -0.11 2.11 2.43 3.18 3.57 3.94 4.58 5.03 5.11
0.75 of the way from Γ to X: -1.46 -1.44 -1.40 -1.02 -0.94 -0.93 -0.80 -0.11 2.08 2.38 3.08 3.33 3.65 4.23 4.53 5.08
0.25 of the way from X to F_2: -1.49 -1.45 -1.41 -1.05 -1.02 -0.84 -0.80 -0.15 1.97 2.47 3.10 3.24 3.88 4.05 4.08 5.09
0.5 of the way from X to F_2: -1.48 -1.47 -1.38 -1.17 -1.06 -0.88 -0.83 -0.30 2.07 2.66 3.17 3.25 3.88 4.01 4.15 5.17
0.75 of the way from X to F_2: -1.51 -1.48 -1.33 -1.32 -1.12 -0.92 -0.88 -0.52 2.22 2.91 3.26 3.28 3.89 3.91 4.30 5.29
0.25 of the way from SIGMA_0 to Γ: -1.63 -1.63 -1.43 -1.39 -1.16 -1.03 -1.02 -0.97 2.68 3.00 3.51 3.56 3.92 4.22 5.02 5.36
0.5 of the way from SIGMA_0 to Γ: -1.54 -1.51 -1.48 -1.34 -1.21 -1.01 -0.92 -0.64 2.15 3.26 3.57 3.76 4.26 4.58 4.81 5.42
0.75 of the way from SIGMA_0 to Γ: -1.53 -1.48 -1.44 -1.20 -1.08 -0.89 -0.88 -0.20 1.74 3.07 3.47 4.28 4.36 4.66 4.96 5.25
0.25 of the way from Γ to Y_0: -1.55 -1.48 -1.44 -1.09 -1.01 -0.86 -0.83 -0.02 1.63 3.10 3.27 4.06 4.43 4.79 5.07 5.26
0.5 of the way from Γ to Y_0: -1.53 -1.47 -1.44 -1.07 -1.01 -0.83 -0.83 -0.05 1.73 3.00 3.33 3.70 4.31 4.56 4.76 5.06
0.75 of the way from Γ to Y_0: -1.51 -1.46 -1.44 -1.04 -1.01 -0.83 -0.81 -0.08 1.85 2.66 3.42 3.46 3.82 4.31 4.34 5.18
0.25 of the way from U_0 to X: -1.50 -1.44 -1.43 -1.02 -1.00 -0.83 -0.79 -0.09 1.93 2.42 3.11 3.24 3.87 4.04 4.12 5.07
0.5 of the way from U_0 to X: -1.50 -1.44 -1.43 -1.02 -1.00 -0.83 -0.79 -0.09 1.94 2.41 3.09 3.23 3.88 4.03 4.11 5.07
0.75 of the way from U_0 to X: -1.50 -1.44 -1.43 -1.02 -1.00 -0.83 -0.79 -0.09 1.94 2.41 3.08 3.23 3.88 4.02 4.10 5.06
0.25 of the way from Γ to R: -1.51 -1.46 -1.46 -1.13 -1.05 -0.90 -0.85 -0.12 1.71 3.00 3.42 4.18 4.36 4.87 4.97 5.21
0.5 of the way from Γ to R: -1.52 -1.42 -1.42 -1.26 -1.14 -1.04 -0.85 -0.43 2.03 2.97 3.46 4.04 4.25 4.36 5.05 5.33
0.75 of the way from Γ to R: -1.54 -1.50 -1.46 -1.30 -1.24 -1.08 -0.88 -0.80 2.46 2.97 3.35 3.79 3.81 4.56 5.00 5.51
0.25 of the way from R to W: -1.66 -1.65 -1.49 -1.36 -1.20 -1.04 -0.99 -0.94 2.78 3.01 3.14 3.47 3.89 4.78 4.89 5.52
0.5 of the way from R to W: -1.67 -1.65 -1.49 -1.38 -1.19 -1.07 -0.98 -0.95 2.82 3.07 3.13 3.31 4.15 4.80 4.95 5.44
0.75 of the way from R to W: -1.67 -1.66 -1.48 -1.42 -1.17 -1.11 -0.97 -0.95 2.88 3.08 3.14 3.23 4.41 4.78 5.03 5.29
0.25 of the way from W to S: -1.60 -1.53 -1.46 -1.27 -1.26 -1.06 -0.91 -0.88 2.67 2.97 3.32 3.36 4.45 4.61 5.17 5.17
0.5 of the way from W to S: -1.52 -1.44 -1.27 -1.20 -1.15 -1.14 -0.84 -0.55 2.42 2.76 3.40 3.52 4.38 4.49 5.06 5.24
0.75 of the way from W to S: -1.49 -1.46 -1.23 -1.13 -1.07 -0.99 -0.83 -0.25 2.25 2.56 3.43 3.44 4.41 4.64 4.88 5.12
0.25 of the way from S to Γ: -1.51 -1.44 -1.33 -1.05 -1.01 -0.92 -0.84 -0.11 2.02 2.65 3.29 3.62 4.36 4.81 4.98 5.06
0.5 of the way from S to Γ: -1.50 -1.44 -1.44 -1.06 -0.96 -0.92 -0.85 -0.06 1.80 2.87 3.27 3.86 4.37 4.85 5.08 5.19
0.75 of the way from S to Γ: -1.52 -1.48 -1.44 -1.08 -1.00 -0.86 -0.86 -0.02 1.64 2.98 3.33 4.12 4.38 4.87 5.13 5.29
0.25 of the way from Γ to T: -1.54 -1.46 -1.46 -1.15 -1.05 -0.87 -0.86 -0.12 1.68 3.07 3.41 4.16 4.39 4.87 5.01 5.21
0.5 of the way from Γ to T: -1.51 -1.50 -1.39 -1.34 -1.13 -0.94 -0.89 -0.43 1.96 3.24 3.51 3.84 4.43 4.50 5.02 5.34
0.75 of the way from Γ to T: -1.59 -1.58 -1.51 -1.28 -1.26 -1.01 -0.94 -0.81 2.35 3.33 3.43 3.60 4.36 4.48 5.14 5.29
0.25 of the way from T to W: -1.64 -1.64 -1.46 -1.46 -1.12 -1.12 -0.99 -0.99 2.84 2.84 3.50 3.50 4.48 4.48 5.22 5.22
0.5 of the way from T to W: -1.65 -1.65 -1.46 -1.46 -1.13 -1.13 -0.98 -0.98 2.88 2.88 3.39 3.39 4.55 4.55 5.21 5.21
0.75 of the way from T to W: -1.66 -1.66 -1.45 -1.45 -1.14 -1.14 -0.97 -0.97 2.94 2.94 3.26 3.26 4.62 4.62 5.16 5.16
The density of states per eV and atom, smeared by 0.1 eV, against the energy in eV from the valence top. An orbital's share counts only what lies in the atoms' spheres. Energies with no states are left out. Columns: total, B p, O p, Cu s, Cu p, Cu d, Rb d.
-8.0: 0.21 0.02 0.12 0.02 0.00 0.03 0.00
-7.8: 0.27 0.03 0.15 0.02 0.01 0.03 0.00
-7.6: 0.38 0.04 0.22 0.02 0.01 0.04 0.00
-7.4: 0.31 0.04 0.18 0.01 0.01 0.02 0.00
-7.2: 0.22 0.03 0.13 0.01 0.01 0.02 0.00
-7.0: 0.24 0.03 0.14 0.01 0.01 0.02 0.00
-6.8: 0.54 0.06 0.31 0.01 0.01 0.03 0.00
-6.6: 0.53 0.06 0.31 0.00 0.02 0.02 0.00
-6.4: 0.14 0.01 0.08 0.00 0.00 0.01 0.00
-6.2: 0.28 0.02 0.14 0.00 0.00 0.04 0.00
-6.0: 0.76 0.06 0.38 0.01 0.01 0.08 0.00
-5.8: 0.74 0.06 0.40 0.01 0.01 0.07 0.00
-5.6: 0.33 0.02 0.19 0.01 0.01 0.04 0.00
-5.4: 0.17 0.01 0.10 0.01 0.01 0.02 0.00
-5.2: 0.26 0.01 0.15 0.01 0.01 0.04 0.00
-5.0: 0.32 0.00 0.18 0.01 0.01 0.04 0.00
-4.8: 0.43 0.01 0.26 0.01 0.02 0.05 0.00
-4.6: 0.46 0.01 0.26 0.00 0.02 0.07 0.00
-4.4: 0.78 0.01 0.41 0.00 0.02 0.15 0.00
-4.2: 0.59 0.01 0.33 0.00 0.02 0.09 0.00
-4.0: 0.47 0.00 0.28 0.00 0.02 0.05 0.00
-3.8: 0.48 0.00 0.26 0.00 0.01 0.09 0.00
-3.6: 0.74 0.00 0.40 0.00 0.01 0.15 0.00
-3.4: 0.49 0.00 0.28 0.00 0.01 0.08 0.00
-3.2: 0.66 0.00 0.40 0.00 0.01 0.07 0.00
-3.0: 0.39 0.00 0.21 0.00 0.01 0.08 0.00
-2.8: 0.28 0.00 0.09 0.01 0.01 0.13 0.00
-2.6: 0.43 0.00 0.06 0.02 0.01 0.28 0.00
-2.4: 1.14 0.00 0.04 0.02 0.00 0.96 0.00
-2.2: 2.51 0.00 0.06 0.03 0.01 2.21 0.00
-2.0: 1.94 0.01 0.07 0.05 0.01 1.62 0.00
-1.8: 1.30 0.00 0.05 0.03 0.00 1.09 0.00
-1.6: 1.97 0.01 0.07 0.05 0.00 1.66 0.00
-1.4: 1.41 0.01 0.09 0.02 0.00 1.17 0.00
-1.2: 1.02 0.01 0.12 0.03 0.00 0.75 0.00
-1.0: 1.30 0.01 0.22 0.03 0.00 0.91 0.00
-0.8: 0.71 0.00 0.15 0.02 0.00 0.47 0.00
-0.6: 0.05 0.00 0.01 0.00 0.00 0.03 0.00
-0.4: 0.21 0.00 0.03 0.02 0.00 0.13 0.00
-0.2: 0.12 0.00 0.02 0.01 0.00 0.08 0.00
0.0: 0.08 0.00 0.01 0.01 0.00 0.05 0.00
1.6: 0.02 0.00 0.00 0.00 0.00 0.01 0.00
1.8: 0.09 0.00 0.00 0.00 0.00 0.03 0.00
2.0: 0.14 0.00 0.01 0.00 0.01 0.03 0.00
2.2: 0.14 0.00 0.01 0.00 0.01 0.03 0.00
2.4: 0.18 0.00 0.02 0.00 0.01 0.04 0.00
2.6: 0.24 0.00 0.02 0.01 0.02 0.04 0.01
2.8: 0.20 0.00 0.02 0.00 0.02 0.02 0.01
3.0: 0.29 0.00 0.03 0.01 0.02 0.04 0.01
3.2: 0.42 0.00 0.05 0.01 0.04 0.06 0.01
3.4: 0.60 0.01 0.06 0.01 0.06 0.08 0.02
3.6: 0.43 0.00 0.04 0.01 0.04 0.06 0.02
3.8: 0.20 0.00 0.02 0.01 0.02 0.03 0.01
4.0: 0.28 0.00 0.02 0.01 0.03 0.03 0.02
4.2: 0.28 0.00 0.02 0.01 0.03 0.03 0.02
4.4: 0.45 0.00 0.03 0.02 0.04 0.04 0.03
4.6: 0.36 0.00 0.03 0.01 0.03 0.03 0.02
4.8: 0.19 0.00 0.02 0.01 0.02 0.01 0.01
5.0: 0.44 0.01 0.05 0.01 0.04 0.03 0.03
5.2: 0.70 0.03 0.09 0.02 0.04 0.04 0.05
5.4: 0.60 0.03 0.08 0.02 0.03 0.03 0.04
5.6: 0.52 0.03 0.07 0.02 0.03 0.03 0.03
5.8: 0.14 0.01 0.01 0.01 0.01 0.01 0.01
6.0: 0.15 0.02 0.01 0.00 0.02 0.00 0.01
6.2: 0.08 0.01 0.00 0.00 0.01 0.00 0.01
6.4: 0.13 0.00 0.01 0.01 0.01 0.01 0.02
6.6: 0.25 0.00 0.02 0.01 0.03 0.01 0.04
6.8: 0.35 0.01 0.02 0.02 0.03 0.01 0.06
7.0: 0.52 0.05 0.04 0.02 0.02 0.02 0.07
7.2: 0.41 0.03 0.03 0.02 0.02 0.02 0.06
7.4: 0.36 0.03 0.02 0.02 0.01 0.01 0.06
7.6: 0.47 0.04 0.03 0.02 0.01 0.01 0.09
7.8: 0.59 0.04 0.04 0.04 0.02 0.02 0.10
8.0: 0.68 0.05 0.05 0.03 0.04 0.02 0.11
8.2: 0.60 0.03 0.04 0.02 0.03 0.01 0.13
8.4: 0.50 0.02 0.03 0.01 0.02 0.01 0.12
8.6: 0.46 0.02 0.02 0.01 0.02 0.01 0.10

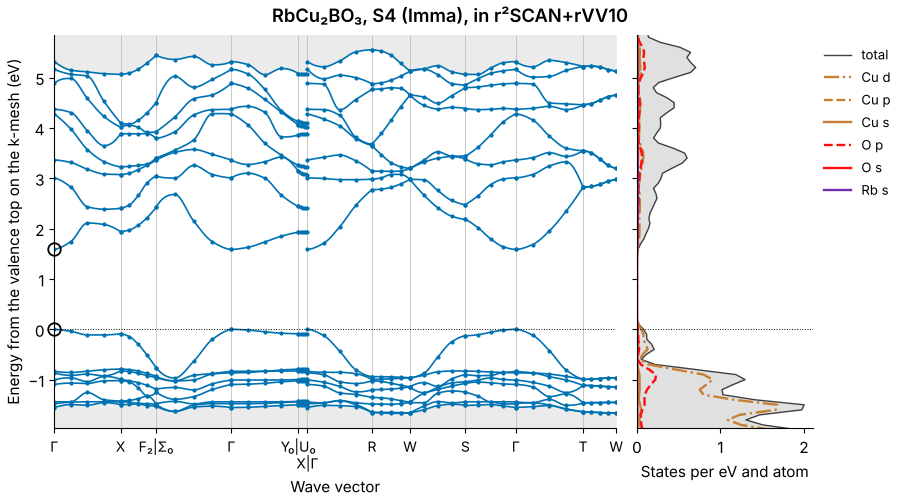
Bands and density of states of S4, in its cell of 14 atoms. The gap is 1.58 eV and direct. The valence top lies at Γ with most weight on Cu d, and the conduction bottom at Γ with most on Cu d. Dots are calculated levels and lines join them in order of energy; only 16 bands round the valence top were kept, and any others lie in the grey areas. Rings mark the band edges.

S5, an ordered state, has 14 atoms in the cell that was calculated.
Its relaxation, from the learned potential's structure, with the volume in Å³/atom, the pressure in GPa, the largest force in eV/Å and the energy in meV/atom above the last step's:
17.604 -0.89 0.234 +1.29
17.252 -0.41 0.221 +0.80
17.269 -0.01 0.061 +0.02
17.291 -0.17 0.006 +0.01
17.240 +0.01 0.054 +0.01
17.242 +0.08 0.005 0.00
17.266 -0.08 0.023 0.00
17.255 -0.07 0.005 0.00
Relaxed:
Pmma; a 5.835, b 4.244, c 9.756, α 90.0, β 90.0, γ 90.0
Rb 2e 0.750 0.000 0.252
Cu 2b 0.000 0.500 0.000
Cu 2d 0.000 0.500 0.500
B 2f 0.750 0.500 0.756
O 4j 0.041 0.500 0.184
O 2f 0.750 0.500 0.610
Rb has 4 O at 2.80 Å; Cu has 2 O at 1.81 Å; B has 3 O at 1.35–1.42 Å.
By those neighbours, the Rb polyhedra share edges with one another and form chains; the Cu polyhedra share corners with one another and form isolated groups and chains; no two B share an anion. All the bonds between cations and anions together form a three-dimensional network.

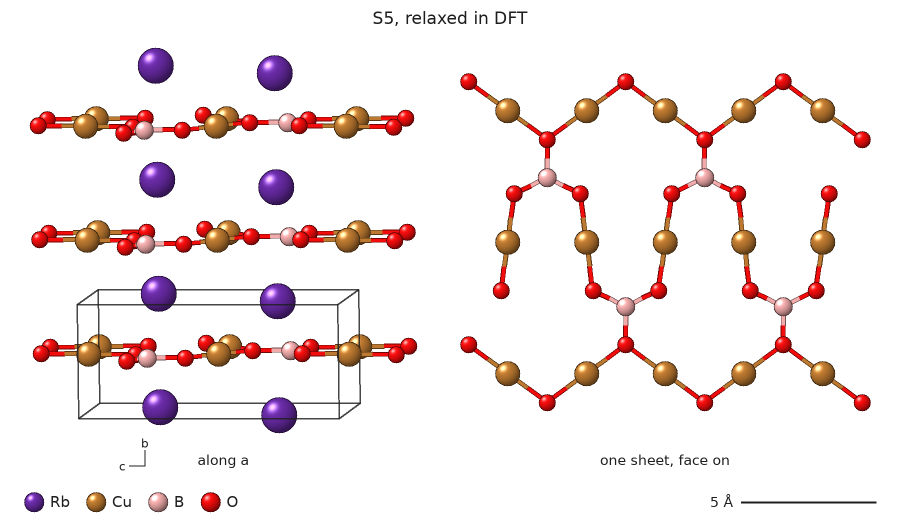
S5, relaxed in DFT, seen along a (left) and as one sheet, face on (right), with its conventional cell outlined. The bonds of Rb are left out.

Volume 17.26 Å³/atom. Energy +14.0 meV/atom above DFT's lowest, where the learned potential had +2.7 above its own lowest of these.
On the final k-mesh, 6×4×3, the largest force is 0.004 eV/Å.
The gap is 1.47 eV, and the smallest direct one 1.60 eV.
The valence top lies at Y, and is 74% Cu d, 16% O p and 10% Cu s. Its inverse masses along x, y and z are 0.19, 1.58 and 0.37 per electron mass.
The conduction bottom lies at Γ, and is 62% Cu d, 14% O s, 7% Rb s, 6% Cu s and 5% O p. Its inverse masses along x, y and z are 0.49, 1.21 and 1.60 per electron mass.
The relaxation and the bands in r²SCAN+rVV10 took 954 s on 16 CPU cores (AMD EPYC).
In our DFT code, on that code's own k-mesh, r²SCAN without rVV10 gives a gap of 1.53 eV and the hybrid with 29.8% exact exchange 4.04 eV. That share is 1/ε∞, with ε∞ = 3.36 from r²SCAN's linear response for S13, since this one's own ε∞ wasn't calculated. Adding the shift gives 3.98 eV.
The bands nearest the valence top, in eV from it:
Γ: -1.57 -1.50 -1.42 -1.27 -1.04 -0.91 -0.88 -0.13 1.47 2.63 3.13 3.58 3.94 4.70 5.04 5.70
X: -1.66 -1.66 -1.61 -1.61 -1.22 -1.22 -0.98 -0.98 2.55 2.55 3.49 3.49 4.56 4.56 5.86 5.86
S: -1.68 -1.68 -1.34 -1.34 -1.06 -1.06 -0.98 -0.98 2.88 2.88 3.48 3.48 3.85 3.85 4.28 4.28
Y: -1.45 -1.44 -1.41 -1.13 -1.05 -0.96 -0.81 0.00 1.85 2.82 2.89 2.97 3.76 4.41 4.72 5.12
Z: -1.54 -1.42 -1.22 -1.21 -1.16 -1.04 -0.89 -0.19 1.85 2.28 3.16 3.19 4.77 4.80 4.82 5.67
U: -1.66 -1.66 -1.60 -1.60 -1.24 -1.24 -0.97 -0.97 2.62 2.62 3.16 3.16 4.86 4.86 5.75 5.75
R: -1.66 -1.66 -1.35 -1.35 -1.02 -1.02 -0.99 -0.99 2.86 2.86 3.55 3.55 3.58 3.58 4.59 4.59
T: -1.44 -1.42 -1.30 -1.27 -1.08 -0.96 -0.82 -0.07 2.30 2.35 3.08 3.09 3.87 4.17 4.50 5.10
0.25 of the way from Γ to X: -1.56 -1.48 -1.44 -1.37 -1.07 -0.93 -0.89 -0.27 1.55 2.78 3.15 3.57 3.92 4.74 5.09 5.78
0.5 of the way from Γ to X: -1.59 -1.56 -1.49 -1.42 -1.14 -0.98 -0.91 -0.62 1.78 3.04 3.27 3.55 3.81 4.96 5.18 5.99
0.75 of the way from Γ to X: -1.71 -1.62 -1.57 -1.34 -1.30 -1.01 -1.00 -0.94 2.14 2.91 3.48 3.52 3.99 5.05 5.39 6.05
0.25 of the way from X to S: -1.67 -1.67 -1.56 -1.56 -1.20 -1.20 -0.99 -0.99 2.59 2.59 3.49 3.49 4.58 4.58 5.43 5.43
0.5 of the way from X to S: -1.69 -1.69 -1.46 -1.46 -1.14 -1.14 -1.02 -1.02 2.71 2.71 3.48 3.48 4.43 4.43 4.97 4.97
0.75 of the way from X to S: -1.68 -1.68 -1.37 -1.37 -1.05 -1.05 -1.04 -1.04 2.83 2.83 3.48 3.48 4.03 4.03 4.53 4.53
0.25 of the way from S to Y: -1.61 -1.54 -1.41 -1.24 -1.17 -1.09 -0.99 -0.70 2.49 3.21 3.24 3.59 3.64 3.91 4.40 4.45
0.5 of the way from S to Y: -1.48 -1.45 -1.42 -1.30 -1.15 -1.05 -0.91 -0.37 2.15 3.03 3.27 3.27 3.51 4.51 4.51 4.57
0.75 of the way from S to Y: -1.46 -1.45 -1.38 -1.20 -1.08 -0.99 -0.84 -0.10 1.93 2.92 2.94 3.05 3.69 4.44 4.68 5.10
0.25 of the way from Y to Γ: -1.47 -1.46 -1.44 -1.15 -1.05 -0.95 -0.82 -0.02 1.80 2.83 2.95 3.38 3.92 4.07 4.67 4.98
0.5 of the way from Y to Γ: -1.54 -1.49 -1.43 -1.21 -1.05 -0.94 -0.85 -0.07 1.67 2.81 3.29 3.58 4.21 4.26 4.50 4.70
0.75 of the way from Y to Γ: -1.58 -1.50 -1.43 -1.26 -1.04 -0.92 -0.87 -0.12 1.53 2.71 3.25 3.52 4.08 4.58 4.88 5.30
0.25 of the way from Γ to Z: -1.54 -1.51 -1.42 -1.26 -1.04 -0.93 -0.88 -0.14 1.51 2.61 3.13 3.46 4.09 4.71 5.03 5.70
0.5 of the way from Γ to Z: -1.52 -1.46 -1.42 -1.22 -1.04 -1.00 -0.89 -0.16 1.61 2.52 3.14 3.30 4.34 4.75 5.00 5.69
0.75 of the way from Γ to Z: -1.53 -1.42 -1.34 -1.18 -1.10 -1.04 -0.89 -0.18 1.76 2.37 3.15 3.21 4.58 4.80 4.92 5.68
0.25 of the way from Z to U: -1.52 -1.44 -1.26 -1.25 -1.20 -1.07 -0.89 -0.33 1.91 2.38 3.19 3.20 4.56 4.87 5.01 5.72
0.5 of the way from Z to U: -1.53 -1.50 -1.41 -1.39 -1.15 -1.13 -0.89 -0.67 2.09 2.60 3.21 3.23 4.38 5.08 5.26 5.77
0.75 of the way from Z to U: -1.71 -1.59 -1.56 -1.35 -1.30 -1.05 -1.03 -0.91 2.34 2.75 3.17 3.20 4.49 5.22 5.58 5.60
0.25 of the way from U to R: -1.67 -1.67 -1.56 -1.56 -1.23 -1.23 -0.97 -0.97 2.68 2.68 3.17 3.17 4.79 4.79 5.62 5.62
0.5 of the way from U to R: -1.68 -1.68 -1.46 -1.46 -1.17 -1.17 -0.99 -0.99 2.83 2.83 3.17 3.17 4.50 4.50 5.10 5.10
0.75 of the way from U to R: -1.67 -1.67 -1.37 -1.37 -1.06 -1.06 -1.01 -1.01 2.89 2.89 3.26 3.26 4.01 4.01 4.73 4.73
0.25 of the way from R to T: -1.58 -1.54 -1.42 -1.25 -1.16 -1.12 -0.93 -0.74 2.69 2.81 3.35 3.45 3.70 4.04 4.37 4.60
0.5 of the way from R to T: -1.46 -1.46 -1.40 -1.22 -1.19 -1.16 -0.87 -0.43 2.51 2.56 3.19 3.52 3.62 4.34 4.43 4.60
0.75 of the way from R to T: -1.45 -1.40 -1.32 -1.28 -1.10 -1.04 -0.83 -0.17 2.37 2.39 3.11 3.22 3.79 4.25 4.45 5.06
0.25 of the way from T to Z: -1.47 -1.44 -1.29 -1.26 -1.07 -1.00 -0.83 -0.09 2.24 2.40 3.12 3.30 4.02 4.15 4.44 5.05
0.5 of the way from T to Z: -1.52 -1.43 -1.27 -1.24 -1.07 -1.06 -0.85 -0.13 2.06 2.45 3.21 3.44 4.38 4.42 4.47 5.01
0.75 of the way from T to Z: -1.53 -1.43 -1.24 -1.22 -1.14 -1.05 -0.88 -0.17 1.91 2.35 3.19 3.27 4.68 4.70 4.75 5.44
0.25 of the way from X to U: -1.66 -1.66 -1.61 -1.61 -1.22 -1.22 -0.98 -0.98 2.55 2.55 3.44 3.44 4.61 4.61 5.85 5.85
0.5 of the way from X to U: -1.66 -1.66 -1.61 -1.61 -1.23 -1.23 -0.97 -0.97 2.58 2.58 3.32 3.32 4.72 4.72 5.81 5.81
0.75 of the way from X to U: -1.66 -1.66 -1.61 -1.61 -1.24 -1.24 -0.97 -0.97 2.60 2.60 3.21 3.21 4.82 4.82 5.77 5.77
0.25 of the way from Y to T: -1.44 -1.44 -1.41 -1.12 -1.04 -0.98 -0.81 -0.01 1.89 2.84 2.84 3.01 3.78 4.36 4.70 5.12
0.5 of the way from Y to T: -1.44 -1.44 -1.41 -1.09 -1.06 -1.02 -0.82 -0.03 1.99 2.71 2.90 3.08 3.81 4.26 4.64 5.11
0.75 of the way from Y to T: -1.44 -1.42 -1.41 -1.16 -1.08 -0.98 -0.82 -0.05 2.14 2.53 3.00 3.12 3.85 4.19 4.55 5.10
0.25 of the way from S to R: -1.67 -1.67 -1.34 -1.34 -1.06 -1.06 -0.98 -0.98 2.88 2.88 3.50 3.50 3.78 3.78 4.34 4.34
0.5 of the way from S to R: -1.67 -1.67 -1.34 -1.34 -1.04 -1.04 -0.98 -0.98 2.87 2.87 3.53 3.53 3.67 3.67 4.46 4.46
0.75 of the way from S to R: -1.66 -1.66 -1.35 -1.35 -1.03 -1.03 -0.99 -0.99 2.86 2.86 3.57 3.57 3.58 3.58 4.56 4.56
The density of states per eV and atom, smeared by 0.1 eV, against the energy in eV from the valence top. An orbital's share counts only what lies in the atoms' spheres. Energies with no states are left out. Columns: total, B p, O p, Cu s, Cu p, Cu d, Rb d.
-8.0: 0.27 0.03 0.15 0.02 0.00 0.04 0.00
-7.8: 0.30 0.03 0.17 0.02 0.01 0.04 0.00
-7.6: 0.34 0.04 0.20 0.01 0.01 0.03 0.00
-7.4: 0.35 0.04 0.21 0.01 0.02 0.03 0.00
-7.2: 0.11 0.01 0.06 0.00 0.00 0.01 0.00
-7.0: 0.36 0.04 0.20 0.01 0.01 0.03 0.00
-6.8: 0.62 0.07 0.36 0.01 0.02 0.03 0.00
-6.6: 0.39 0.04 0.22 0.00 0.01 0.01 0.00
-6.4: 0.20 0.02 0.10 0.00 0.00 0.03 0.00
-6.2: 0.55 0.04 0.28 0.01 0.00 0.06 0.00
-6.0: 0.77 0.06 0.40 0.01 0.01 0.07 0.00
-5.8: 0.53 0.04 0.30 0.01 0.02 0.06 0.00
-5.6: 0.27 0.01 0.16 0.01 0.01 0.04 0.00
-5.4: 0.06 0.00 0.04 0.00 0.00 0.01 0.00
-5.2: 0.34 0.01 0.20 0.01 0.02 0.04 0.00
-5.0: 0.40 0.01 0.24 0.01 0.02 0.05 0.00
-4.8: 0.40 0.01 0.24 0.01 0.02 0.05 0.00
-4.6: 0.64 0.02 0.34 0.01 0.02 0.11 0.00
-4.4: 0.67 0.01 0.35 0.00 0.01 0.12 0.00
-4.2: 0.62 0.01 0.36 0.00 0.02 0.07 0.00
-4.0: 0.29 0.00 0.17 0.00 0.01 0.03 0.00
-3.8: 0.58 0.00 0.32 0.00 0.01 0.12 0.00
-3.6: 0.73 0.00 0.39 0.00 0.01 0.15 0.00
-3.4: 0.50 0.00 0.29 0.00 0.01 0.06 0.00
-3.2: 0.66 0.00 0.38 0.00 0.01 0.09 0.00
-3.0: 0.39 0.00 0.15 0.01 0.01 0.15 0.00
-2.8: 0.28 0.00 0.07 0.01 0.00 0.16 0.00
-2.6: 1.15 0.00 0.07 0.02 0.01 0.92 0.00
-2.4: 2.26 0.00 0.04 0.02 0.00 2.01 0.00
-2.2: 1.93 0.01 0.10 0.05 0.01 1.58 0.00
-2.0: 0.90 0.00 0.04 0.04 0.00 0.69 0.00
-1.8: 1.28 0.00 0.05 0.02 0.00 1.08 0.00
-1.6: 1.80 0.01 0.07 0.04 0.00 1.51 0.00
-1.4: 1.55 0.01 0.10 0.04 0.00 1.26 0.00
-1.2: 1.04 0.01 0.13 0.03 0.00 0.77 0.00
-1.0: 1.17 0.01 0.20 0.02 0.00 0.83 0.00
-0.8: 0.43 0.00 0.09 0.00 0.00 0.30 0.00
-0.6: 0.20 0.00 0.03 0.02 0.00 0.12 0.00
-0.4: 0.14 0.00 0.02 0.01 0.00 0.09 0.00
-0.2: 0.10 0.00 0.01 0.01 0.00 0.07 0.00
0.0: 0.09 0.00 0.01 0.01 0.00 0.06 0.00
1.4: 0.01 0.00 0.00 0.00 0.00 0.00 0.00
1.6: 0.04 0.00 0.00 0.00 0.00 0.01 0.00
1.8: 0.12 0.00 0.01 0.00 0.00 0.03 0.00
2.0: 0.18 0.00 0.01 0.01 0.01 0.04 0.00
2.2: 0.14 0.00 0.01 0.00 0.01 0.02 0.00
2.4: 0.10 0.00 0.01 0.00 0.01 0.01 0.00
2.6: 0.24 0.00 0.02 0.01 0.02 0.04 0.00
2.8: 0.40 0.00 0.04 0.01 0.03 0.05 0.01
3.0: 0.26 0.00 0.02 0.01 0.03 0.03 0.01
3.2: 0.57 0.01 0.06 0.02 0.05 0.08 0.02
3.4: 0.57 0.01 0.06 0.02 0.06 0.08 0.02
3.6: 0.33 0.00 0.03 0.01 0.03 0.04 0.01
3.8: 0.22 0.00 0.01 0.01 0.02 0.01 0.01
4.0: 0.21 0.00 0.01 0.01 0.02 0.01 0.01
4.2: 0.34 0.00 0.03 0.01 0.04 0.03 0.02
4.4: 0.23 0.00 0.02 0.01 0.02 0.03 0.01
4.6: 0.48 0.01 0.05 0.02 0.04 0.05 0.03
4.8: 0.40 0.01 0.04 0.01 0.03 0.03 0.03
5.0: 0.37 0.01 0.04 0.01 0.02 0.01 0.03
5.2: 0.49 0.03 0.07 0.01 0.03 0.02 0.03
5.4: 0.52 0.04 0.07 0.01 0.03 0.02 0.03
5.6: 0.27 0.01 0.02 0.01 0.02 0.02 0.02
5.8: 0.32 0.01 0.02 0.01 0.03 0.02 0.03
6.0: 0.25 0.01 0.02 0.01 0.03 0.01 0.03
6.2: 0.29 0.01 0.02 0.02 0.03 0.01 0.03
6.4: 0.28 0.01 0.03 0.03 0.02 0.02 0.02
6.6: 0.34 0.01 0.03 0.02 0.03 0.02 0.04
6.8: 0.46 0.03 0.04 0.02 0.03 0.02 0.07
7.0: 0.34 0.02 0.02 0.01 0.02 0.01 0.06
7.2: 0.46 0.04 0.04 0.01 0.03 0.01 0.08
7.4: 0.48 0.05 0.04 0.01 0.01 0.01 0.09
7.6: 0.57 0.04 0.04 0.01 0.03 0.01 0.12
7.8: 0.52 0.03 0.03 0.01 0.02 0.01 0.12
8.0: 0.41 0.03 0.03 0.01 0.02 0.01 0.08
8.2: 0.36 0.02 0.02 0.01 0.02 0.01 0.06

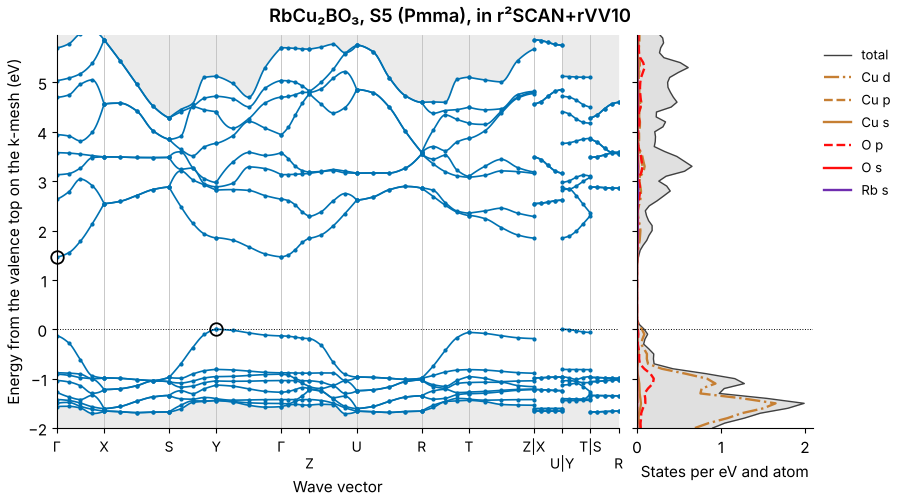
Bands and density of states of S5, in its cell of 14 atoms. The gap is 1.47 eV and indirect. The valence top lies at Y with most weight on Cu d, and the conduction bottom at Γ with most on Cu d. Dots are calculated levels and lines join them in order of energy; only 16 bands round the valence top were kept, and any others lie in the grey areas. Rings mark the band edges.

S6, an ordered state, has 21 atoms in the cell that was calculated.
Its relaxation, from the learned potential's structure, with the volume in Å³/atom, the pressure in GPa, the largest force in eV/Å and the energy in meV/atom above the last step's:
17.132 -0.93 0.145 +2.03
16.790 -0.43 0.144 +0.77
16.476 -0.05 0.021 +0.03
16.398 +0.07 0.014 0.00
Relaxed:
P31m; a 9.989, b 9.989, c 3.985, α 90.0, β 90.0, γ 120.0
Rb 3c 0.000 0.480 0.996
Cu 6d 0.331 0.170 0.497
B 1a 0.000 0.000 0.497
B 2b 0.667 0.333 0.495
O 6d 0.526 0.327 0.496
O 3c 0.137 0.000 0.498
Rb has 4 O at 2.79–2.80 Å; Cu has 2 O at 1.79–1.83 Å; B has 3 O at 1.37–1.38 Å.
By those neighbours, the Rb polyhedra share edges with one another and form chains; the Cu polyhedra share corners with one another and form isolated groups; no two B share an anion. All the bonds between cations and anions together form a three-dimensional network.

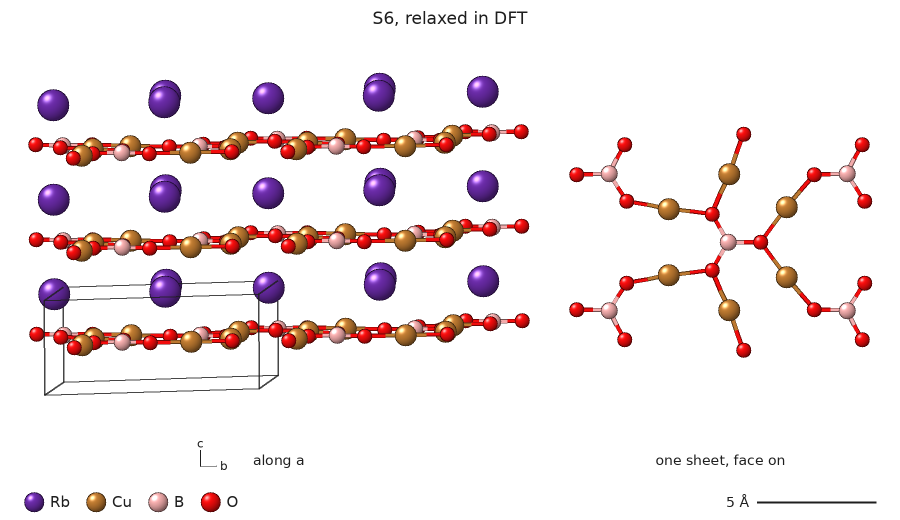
S6, relaxed in DFT, seen along a (left) and as one sheet, face on (right), with its conventional cell outlined. The bonds of Rb are left out.

Volume 16.40 Å³/atom. Energy +10.0 meV/atom above DFT's lowest, where the learned potential had +5.3 above its own lowest of these.
On the final k-mesh, 6×3×3, the largest force is 0.012 eV/Å.
The gap is 2.06 eV, and the smallest direct one 2.15 eV.
The valence top lies at A, and is 67% Cu d, 19% O p and 14% Cu s. Its inverse masses along x, y and z are 0.72, 0.72 and 0.35 per electron mass.
The conduction bottom lies at Γ, and is 60% Cu d, 13% O s, 12% O p, 4% Cu s and 4% Cu p. Its inverse masses along x, y and z are 0.66, 0.66 and 0.40 per electron mass.
The relaxation and the bands in r²SCAN+rVV10 took 1104 s on 60 CPU cores (Intel(R) Xeon(R) Processor).
In our DFT code, on that code's own k-mesh, r²SCAN without rVV10 gives a gap of 2.11 eV and the hybrid with 29.8% exact exchange 4.46 eV. That share is 1/ε∞, with ε∞ = 3.36 from r²SCAN's linear response for S13, since this one's own ε∞ wasn't calculated. Adding the shift gives 4.42 eV.
The bands nearest the valence top, in eV from it:
Γ: -1.25 -1.10 -1.10 -1.06 -1.06 -0.65 -0.65 -0.26 2.06 3.18 3.37 3.37 3.66 3.66 4.32 4.68
M: -1.17 -1.11 -1.09 -0.95 -0.86 -0.82 -0.67 -0.45 2.21 2.91 3.10 3.41 3.61 3.72 4.78 4.90
K: -1.15 -1.11 -0.94 -0.94 -0.93 -0.75 -0.75 -0.48 2.21 2.98 2.98 3.39 3.68 3.68 4.87 4.87
A: -1.16 -1.11 -1.11 -0.88 -0.88 -0.66 -0.66 0.00 2.15 3.30 3.30 3.34 3.93 4.25 4.25 4.40
L: -1.14 -1.07 -1.06 -0.85 -0.85 -0.73 -0.56 -0.22 2.68 2.73 3.16 3.65 3.98 4.08 4.31 4.41
H: -1.11 -1.11 -1.06 -0.81 -0.81 -0.65 -0.65 -0.25 2.81 2.86 2.86 3.66 4.05 4.05 4.31 4.50
H_2: -1.11 -1.11 -1.06 -0.81 -0.81 -0.65 -0.65 -0.25 2.81 2.86 2.86 3.66 4.05 4.05 4.31 4.50
0.5 of the way from Γ to M: -1.19 -1.10 -1.08 -1.06 -1.00 -0.71 -0.66 -0.34 2.13 3.01 3.24 3.45 3.61 3.67 4.53 4.80
0.5 of the way from M to K: -1.15 -1.11 -1.04 -0.94 -0.89 -0.80 -0.69 -0.46 2.21 2.93 3.06 3.40 3.64 3.71 4.81 4.90
0.5 of the way from K to Γ: -1.18 -1.10 -1.07 -1.04 -0.98 -0.72 -0.67 -0.36 2.15 2.98 3.20 3.44 3.64 3.65 4.59 4.82
0.5 of the way from Γ to A: -1.22 -1.15 -1.15 -0.99 -0.99 -0.65 -0.65 -0.15 2.21 3.40 3.47 3.47 3.73 3.73 4.72 4.95
0.5 of the way from A to L: -1.17 -1.12 -1.07 -0.86 -0.75 -0.74 -0.69 -0.09 2.31 3.13 3.22 3.48 3.94 4.27 4.33 4.35
0.5 of the way from L to H: -1.13 -1.08 -1.06 -0.84 -0.77 -0.75 -0.59 -0.23 2.72 2.76 3.06 3.66 4.00 4.08 4.31 4.45
0.5 of the way from H to A: -1.15 -1.12 -1.08 -0.82 -0.76 -0.73 -0.70 -0.11 2.36 3.13 3.14 3.52 3.94 4.24 4.34 4.37
0.5 of the way from L to M: -1.18 -1.12 -1.00 -1.00 -0.83 -0.75 -0.69 -0.34 2.47 3.01 3.32 3.55 3.74 3.77 4.87 5.00
0.5 of the way from H to K: -1.16 -1.12 -0.99 -0.84 -0.83 -0.77 -0.77 -0.37 2.51 3.09 3.09 3.70 3.72 3.72 4.95 5.08
0.5 of the way from K to H_2: -1.16 -1.12 -0.99 -0.83 -0.83 -0.77 -0.77 -0.37 2.51 3.09 3.09 3.70 3.72 3.72 4.95 5.08
The density of states per eV and atom, smeared by 0.1 eV, against the energy in eV from the valence top. An orbital's share counts only what lies in the atoms' spheres. Energies with no states are left out. Columns: total, B s, B p, O p, Cu s, Cu p, Cu d, Rb d.
-8.0: 0.23 0.04 0.00 0.12 0.01 0.01 0.02 0.00
-7.8: 0.58 0.09 0.02 0.31 0.02 0.02 0.04 0.00
-7.6: 0.13 0.02 0.00 0.07 0.00 0.01 0.01 0.00
-7.2: 0.06 0.00 0.01 0.03 0.00 0.00 0.01 0.00
-7.0: 0.46 0.00 0.06 0.26 0.03 0.01 0.06 0.00
-6.8: 0.68 0.01 0.09 0.39 0.03 0.02 0.06 0.00
-6.6: 0.75 0.00 0.10 0.43 0.01 0.03 0.05 0.00
-6.4: 0.25 0.00 0.03 0.14 0.00 0.01 0.01 0.00
-6.2: 0.15 0.00 0.02 0.08 0.00 0.00 0.01 0.00
-6.0: 0.04 0.00 0.00 0.03 0.00 0.00 0.00 0.00
-5.8: 0.54 0.00 0.03 0.34 0.01 0.04 0.04 0.00
-5.6: 0.44 0.00 0.02 0.27 0.01 0.03 0.03 0.00
-5.4: 0.23 0.00 0.02 0.11 0.00 0.00 0.01 0.00
-5.2: 0.43 0.00 0.04 0.21 0.00 0.00 0.03 0.00
-5.0: 0.58 0.00 0.03 0.33 0.01 0.02 0.07 0.00
-4.8: 0.32 0.00 0.01 0.18 0.00 0.01 0.05 0.00
-4.6: 0.43 0.00 0.00 0.24 0.00 0.00 0.08 0.00
-4.4: 0.31 0.00 0.00 0.17 0.00 0.00 0.06 0.00
-4.2: 0.13 0.00 0.00 0.07 0.00 0.00 0.02 0.00
-4.0: 0.36 0.00 0.00 0.19 0.00 0.01 0.06 0.00
-3.8: 0.67 0.00 0.01 0.37 0.01 0.02 0.12 0.00
-3.6: 0.81 0.00 0.01 0.46 0.00 0.02 0.13 0.01
-3.4: 1.02 0.00 0.00 0.53 0.00 0.02 0.22 0.00
-3.2: 0.97 0.00 0.00 0.49 0.00 0.01 0.24 0.00
-3.0: 0.43 0.00 0.00 0.20 0.00 0.01 0.14 0.00
-2.8: 0.30 0.00 0.00 0.14 0.00 0.01 0.09 0.00
-2.6: 0.22 0.00 0.00 0.05 0.01 0.00 0.11 0.00
-2.4: 0.75 0.00 0.00 0.03 0.06 0.00 0.52 0.00
-2.2: 0.67 0.00 0.00 0.01 0.03 0.00 0.52 0.00
-2.0: 1.36 0.00 0.00 0.00 0.01 0.00 1.21 0.00
-1.8: 1.84 0.00 0.00 0.03 0.02 0.00 1.61 0.00
-1.6: 3.14 0.00 0.01 0.11 0.03 0.01 2.74 0.00
-1.4: 1.63 0.00 0.01 0.16 0.03 0.01 1.28 0.00
-1.2: 1.75 0.00 0.02 0.26 0.03 0.01 1.27 0.00
-1.0: 1.12 0.00 0.01 0.17 0.04 0.01 0.78 0.00
-0.8: 0.95 0.00 0.00 0.18 0.03 0.00 0.63 0.00
-0.6: 0.48 0.00 0.00 0.10 0.01 0.00 0.31 0.00
-0.4: 0.20 0.00 0.00 0.02 0.02 0.00 0.13 0.00
-0.2: 0.22 0.00 0.00 0.03 0.02 0.00 0.14 0.00
0.0: 0.04 0.00 0.00 0.01 0.01 0.00 0.03 0.00
2.0: 0.03 0.00 0.00 0.00 0.00 0.00 0.01 0.00
2.2: 0.16 0.00 0.00 0.01 0.01 0.01 0.05 0.00
2.4: 0.19 0.00 0.00 0.01 0.00 0.02 0.04 0.00
2.6: 0.07 0.00 0.00 0.01 0.00 0.01 0.01 0.00
2.8: 0.08 0.00 0.00 0.01 0.00 0.01 0.01 0.00
3.0: 0.36 0.00 0.00 0.04 0.01 0.03 0.06 0.01
3.2: 0.36 0.00 0.00 0.04 0.01 0.03 0.05 0.01
3.4: 0.36 0.00 0.00 0.04 0.01 0.04 0.05 0.01
3.6: 0.55 0.00 0.01 0.05 0.02 0.06 0.09 0.01
3.8: 0.46 0.00 0.01 0.05 0.02 0.05 0.07 0.01
4.0: 0.17 0.00 0.00 0.01 0.01 0.02 0.02 0.01
4.2: 0.16 0.00 0.00 0.01 0.01 0.01 0.02 0.01
4.4: 0.26 0.00 0.01 0.02 0.01 0.03 0.02 0.01
4.6: 0.13 0.00 0.00 0.01 0.00 0.01 0.01 0.01
4.8: 0.39 0.00 0.00 0.04 0.02 0.03 0.04 0.02
5.0: 0.59 0.00 0.01 0.06 0.02 0.05 0.05 0.04
5.2: 0.54 0.00 0.01 0.05 0.02 0.05 0.04 0.05
5.4: 0.48 0.00 0.02 0.04 0.01 0.05 0.02 0.05
5.6: 0.47 0.00 0.04 0.07 0.01 0.03 0.01 0.03
5.8: 0.34 0.00 0.03 0.07 0.01 0.01 0.01 0.02
6.0: 0.37 0.00 0.01 0.05 0.01 0.02 0.02 0.03
6.2: 0.25 0.00 0.01 0.02 0.01 0.03 0.01 0.03
6.4: 0.23 0.00 0.02 0.01 0.01 0.02 0.01 0.02
6.6: 0.06 0.00 0.01 0.01 0.00 0.00 0.00 0.01
6.8: 0.19 0.00 0.00 0.02 0.01 0.01 0.01 0.03
7.0: 0.43 0.00 0.02 0.03 0.03 0.03 0.02 0.07
7.2: 0.38 0.00 0.03 0.03 0.02 0.03 0.01 0.06
7.4: 0.35 0.00 0.03 0.03 0.01 0.02 0.01 0.05
7.6: 0.40 0.00 0.03 0.03 0.02 0.02 0.02 0.07
7.8: 0.47 0.00 0.05 0.04 0.02 0.03 0.01 0.08
8.0: 0.41 0.00 0.04 0.02 0.01 0.02 0.01 0.09
8.2: 0.33 0.00 0.02 0.02 0.01 0.01 0.01 0.08
8.4: 0.58 0.00 0.02 0.04 0.02 0.03 0.02 0.13
8.6: 0.41 0.00 0.01 0.03 0.01 0.02 0.01 0.10

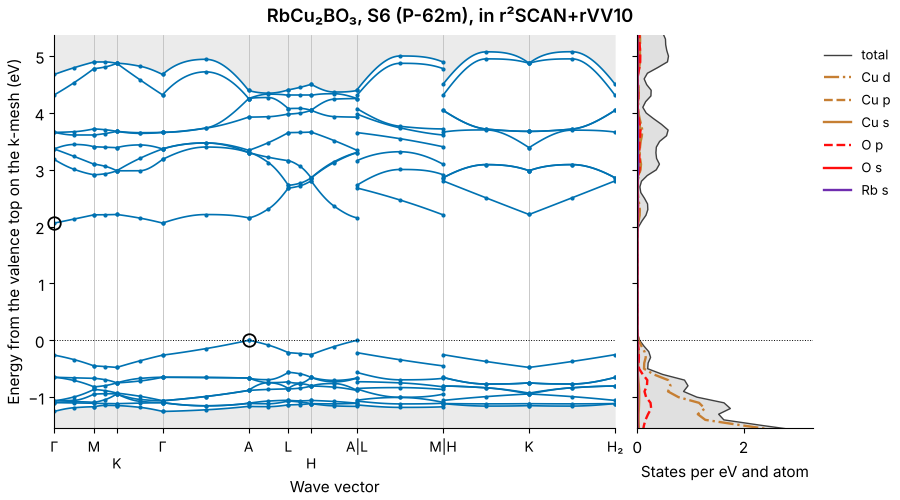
Bands and density of states of S6, in its cell of 21 atoms. The gap is 2.06 eV and indirect. The valence top lies at A with most weight on Cu d, and the conduction bottom at Γ with most on Cu d. Dots are calculated levels and lines join them in order of energy; only 16 bands round the valence top were kept, and any others lie in the grey areas. Rings mark the band edges.

S7, an ordered state, has 42 atoms in the cell that was calculated.
Its relaxation, from the learned potential's structure, with the volume in Å³/atom, the pressure in GPa, the largest force in eV/Å and the energy in meV/atom above the last step's:
17.335 -0.88 0.145 +1.14
17.100 -0.39 0.146 +0.63
16.969 -0.05 0.009 0.00
16.886 +0.03 0.016 0.00
Relaxed:
P63/mcm; a 10.046, b 10.046, c 8.114, α 90.0, β 90.0, γ 120.0
Rb 6f 0.500 0.500 0.500
Cu 12j 0.837 0.168 0.250
B 2a 0.000 0.000 0.250
B 4c 0.667 0.333 0.250
O 12j 0.679 0.203 0.250
O 6g 0.864 0.000 0.750
Rb has 4 O at 2.80 Å; Cu has 2 O at 1.79–1.82 Å; B has 3 O at 1.37 Å.
By those neighbours, the Rb polyhedra share edges with one another and form chains; the Cu polyhedra share corners with one another and form isolated groups; no two B share an anion. All the bonds between cations and anions together form a three-dimensional network.

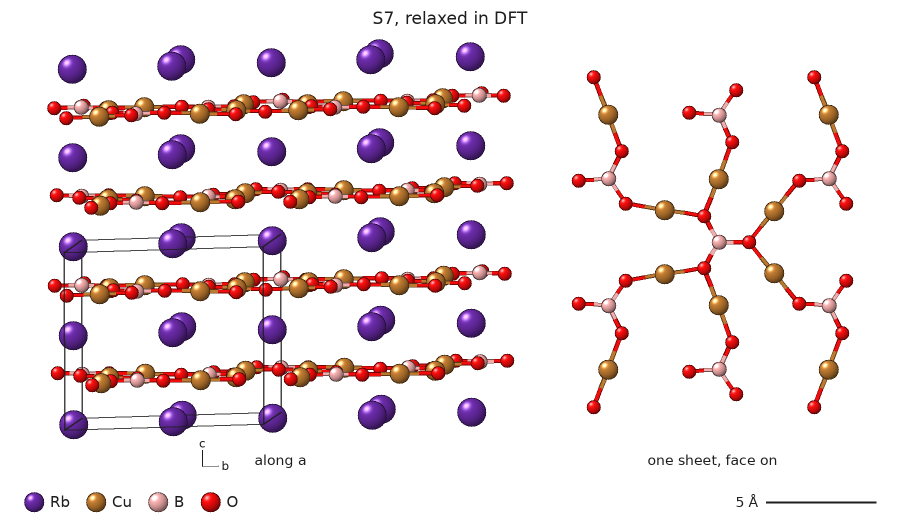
S7, relaxed in DFT, seen along a (left) and as one sheet, face on (right), with its conventional cell outlined. The bonds of Rb are left out.

Volume 16.89 Å³/atom. Energy +13.8 meV/atom above DFT's lowest, where the learned potential had +7.1 above its own lowest of these.
On the final k-mesh, 3×3×3, the largest force is 0.015 eV/Å.
The gap is 2.13 eV, and direct.
The valence top lies at k = (0.000, 0.000, 0.000) in the calculated cell's axes, and is 67% Cu d, 20% O p and 13% Cu s. Its inverse masses along x, y and z are 0.68, 0.68 and 0.30 per electron mass.
The conduction bottom lies at k = (0.000, 0.000, 0.000) in the calculated cell's axes, and is 41% Cu p, 15% B p, 14% Rb s, 14% Rb d and 12% O p. Its inverse masses along x, y and z are 1.42, 1.42 and 0.87 per electron mass.
The relaxation and the bands in r²SCAN+rVV10 took 1356 s on 60 CPU cores (Intel(R) Xeon(R) Processor).
In our DFT code, on that code's own k-mesh, r²SCAN without rVV10 gives a gap of 2.18 eV and the hybrid with 29.8% exact exchange 4.43 eV. That share is 1/ε∞, with ε∞ = 3.36 from r²SCAN's linear response for S13, since this one's own ε∞ wasn't calculated. Adding the shift gives 4.38 eV.
The density of states per eV and atom, smeared by 0.1 eV, against the energy in eV from the valence top. An orbital's share counts only what lies in the atoms' spheres. Energies with no states are left out. Columns: total, B s, B p, O p, Cu s, Cu p, Cu d, Rb d.
-8.0: 0.24 0.04 0.00 0.13 0.01 0.01 0.02 0.00
-7.8: 0.58 0.09 0.02 0.31 0.02 0.02 0.04 0.00
-7.6: 0.13 0.02 0.00 0.07 0.00 0.01 0.01 0.00
-7.2: 0.05 0.00 0.01 0.03 0.00 0.00 0.01 0.00
-7.0: 0.45 0.00 0.06 0.26 0.03 0.01 0.06 0.00
-6.8: 0.68 0.01 0.09 0.40 0.03 0.02 0.06 0.00
-6.6: 0.72 0.00 0.10 0.42 0.01 0.03 0.04 0.00
-6.4: 0.29 0.00 0.04 0.16 0.00 0.01 0.02 0.00
-6.2: 0.17 0.00 0.02 0.09 0.00 0.00 0.01 0.00
-6.0: 0.03 0.00 0.00 0.02 0.00 0.00 0.00 0.00
-5.8: 0.43 0.00 0.02 0.26 0.01 0.03 0.04 0.00
-5.6: 0.54 0.00 0.03 0.33 0.01 0.04 0.04 0.00
-5.4: 0.22 0.00 0.02 0.10 0.00 0.00 0.01 0.00
-5.2: 0.45 0.00 0.04 0.22 0.00 0.00 0.03 0.00
-5.0: 0.54 0.00 0.03 0.30 0.01 0.02 0.07 0.00
-4.8: 0.27 0.00 0.01 0.16 0.00 0.01 0.05 0.00
-4.6: 0.60 0.00 0.00 0.33 0.00 0.01 0.11 0.00
-4.4: 0.26 0.00 0.00 0.15 0.00 0.00 0.05 0.00
-4.2: 0.08 0.00 0.00 0.04 0.00 0.00 0.01 0.00
-4.0: 0.32 0.00 0.00 0.17 0.00 0.01 0.06 0.00
-3.8: 0.66 0.00 0.01 0.36 0.01 0.02 0.12 0.00
-3.6: 0.82 0.00 0.01 0.47 0.00 0.02 0.13 0.01
-3.4: 0.97 0.00 0.00 0.52 0.00 0.02 0.20 0.00
-3.2: 1.00 0.00 0.00 0.52 0.00 0.01 0.23 0.00
-3.0: 0.46 0.00 0.00 0.21 0.00 0.01 0.15 0.00
-2.8: 0.27 0.00 0.00 0.13 0.00 0.01 0.09 0.00
-2.6: 0.18 0.00 0.00 0.08 0.00 0.01 0.06 0.00
-2.4: 0.42 0.00 0.00 0.03 0.04 0.00 0.26 0.00
-2.2: 0.84 0.00 0.00 0.03 0.05 0.00 0.61 0.00
-2.0: 1.29 0.00 0.00 0.01 0.02 0.00 1.12 0.00
-1.8: 2.27 0.00 0.00 0.04 0.03 0.01 1.99 0.00
-1.6: 3.03 0.00 0.01 0.10 0.04 0.01 2.63 0.00
-1.4: 1.74 0.00 0.01 0.16 0.03 0.01 1.36 0.00
-1.2: 1.59 0.00 0.02 0.21 0.03 0.01 1.18 0.00
-1.0: 1.11 0.00 0.01 0.18 0.03 0.00 0.76 0.00
-0.8: 0.94 0.00 0.00 0.18 0.03 0.00 0.61 0.00
-0.6: 0.57 0.00 0.00 0.13 0.01 0.00 0.37 0.00
-0.4: 0.20 0.00 0.00 0.03 0.02 0.00 0.13 0.00
-0.2: 0.22 0.00 0.00 0.03 0.02 0.00 0.14 0.00
0.0: 0.05 0.00 0.00 0.01 0.01 0.00 0.03 0.00
2.0: 0.01 0.00 0.00 0.00 0.00 0.00 0.00 0.00
2.2: 0.09 0.00 0.00 0.01 0.00 0.00 0.03 0.00
2.4: 0.26 0.00 0.00 0.02 0.01 0.01 0.06 0.00
2.6: 0.09 0.00 0.00 0.01 0.00 0.01 0.02 0.00
2.8: 0.14 0.00 0.00 0.01 0.00 0.01 0.02 0.00
3.0: 0.49 0.00 0.01 0.05 0.01 0.04 0.07 0.01
3.2: 0.36 0.00 0.00 0.04 0.01 0.04 0.04 0.01
3.4: 0.31 0.00 0.00 0.03 0.01 0.03 0.04 0.01
3.6: 0.48 0.00 0.01 0.05 0.02 0.04 0.08 0.01
3.8: 0.48 0.00 0.01 0.05 0.02 0.04 0.08 0.01
4.0: 0.14 0.00 0.00 0.01 0.01 0.01 0.02 0.01
4.2: 0.19 0.00 0.00 0.01 0.01 0.02 0.02 0.01
4.4: 0.21 0.00 0.00 0.02 0.01 0.02 0.02 0.01
4.6: 0.30 0.00 0.00 0.02 0.01 0.02 0.03 0.02
4.8: 0.50 0.00 0.01 0.05 0.02 0.04 0.05 0.03
5.0: 0.48 0.00 0.00 0.04 0.02 0.04 0.03 0.04
5.2: 0.42 0.00 0.01 0.03 0.01 0.04 0.03 0.04
5.4: 0.44 0.00 0.02 0.04 0.01 0.04 0.02 0.04
5.6: 0.36 0.00 0.02 0.06 0.01 0.02 0.01 0.03
5.8: 0.41 0.00 0.04 0.08 0.01 0.01 0.01 0.02
6.0: 0.45 0.00 0.02 0.05 0.01 0.03 0.02 0.03
6.2: 0.27 0.00 0.02 0.02 0.01 0.03 0.01 0.02
6.4: 0.11 0.00 0.01 0.01 0.00 0.01 0.00 0.01
6.6: 0.10 0.00 0.00 0.01 0.01 0.01 0.00 0.01
6.8: 0.15 0.00 0.00 0.01 0.01 0.01 0.01 0.03
7.0: 0.23 0.00 0.02 0.01 0.01 0.02 0.01 0.04
7.2: 0.55 0.00 0.04 0.03 0.02 0.03 0.02 0.10
7.4: 0.42 0.00 0.03 0.03 0.02 0.02 0.02 0.06
7.6: 0.26 0.00 0.02 0.02 0.01 0.01 0.01 0.03
7.8: 0.32 0.00 0.02 0.02 0.02 0.02 0.01 0.05
8.0: 0.35 0.00 0.03 0.02 0.02 0.02 0.01 0.05
8.2: 0.68 0.00 0.05 0.04 0.02 0.03 0.02 0.12
8.4: 0.50 0.00 0.03 0.03 0.02 0.02 0.01 0.10
8.6: 0.35 0.00 0.02 0.02 0.01 0.02 0.01 0.08
8.8: 0.57 0.00 0.03 0.03 0.02 0.03 0.02 0.11

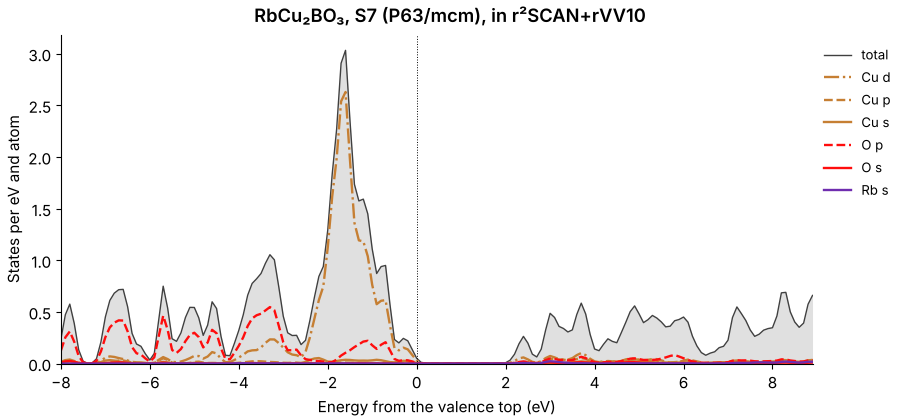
Density of states of S7, smeared by 0.1 eV. The gap on the k-mesh is 2.13 eV. The valence top has most weight on Cu d, and the conduction bottom on Cu p. No bands along a path were calculated for this cell of 42 atoms.

S73, an ordered state, has 14 atoms in the cell that was calculated.
Its relaxation, from the learned potential's structure, with the volume in Å³/atom, the pressure in GPa, the largest force in eV/Å and the energy in meV/atom above the last step's:
15.928 -0.97 0.157 +5.07
15.642 -0.68 0.144 +3.20
15.437 -0.64 0.119 +1.66
15.210 -0.29 0.108 +0.64
15.031 -0.42 0.037 +0.03
14.774 -0.19 0.035 +0.11
14.675 +0.34 0.051 +0.28
14.809 +0.30 0.033 +0.06
14.843 +0.07 0.023 -0.02
14.836 -0.47 0.038 0.00
14.791 +0.01 0.035 +0.09
14.790 +0.18 0.049 +0.05
14.802 +0.05 0.002 0.00
Relaxed:
P21212; a 3.674, b 7.051, c 7.999, α 90.0, β 90.0, γ 90.0
Rb 2b 0.000 0.500 0.523
Cu 4c 0.219 0.171 0.122
B 2a 0.500 0.500 0.193
O 4c 0.422 0.335 0.276
O 2a 0.500 0.500 0.018
Rb has 6 O at 2.77–3.12 Å; Cu has 2 O at 1.83–1.86 Å; B has 3 O at 1.37–1.40 Å.
By those neighbours, the Rb polyhedra share edges with one another and form sheets; the Cu polyhedra share corners with one another and form isolated groups; no two B share an anion. All the bonds between cations and anions together form a three-dimensional network.

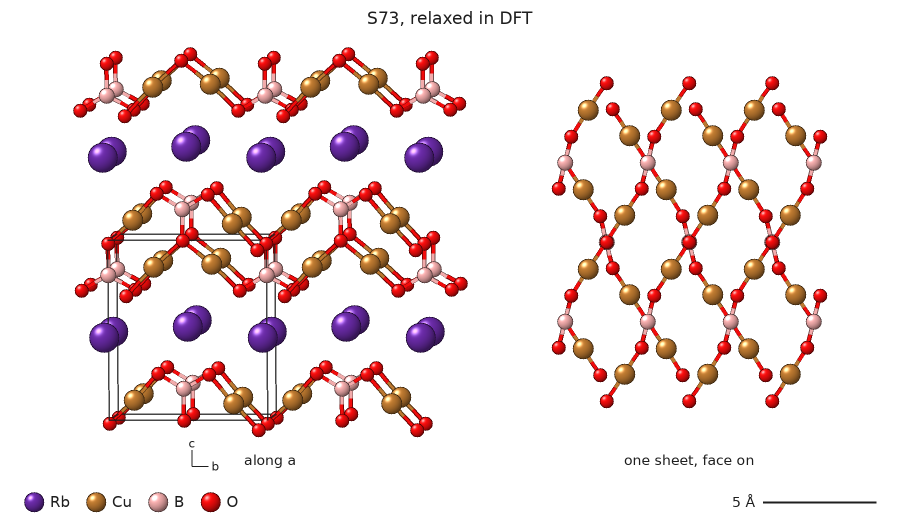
S73, relaxed in DFT, seen along a (left) and as one sheet, face on (right), with its conventional cell outlined. The bonds of Rb are left out.

Volume 14.80 Å³/atom. Energy +15.2 meV/atom above DFT's lowest, where the learned potential had +19.8 above its own lowest of these.
On the final k-mesh, 6×4×3, the largest force is 0.006 eV/Å.
The gap is 1.83 eV, and direct to within 0.005 eV.
The valence top lies at Γ, and is 71% Cu d, 19% O p and 9% Cu s. Its inverse masses along x, y and z are 0.28, 1.69 and 0.00 per electron mass.
The conduction bottom lies at Γ, and is 53% Cu d, 17% Rb s, 14% O s, 7% O p and 6% Cu s. Its inverse masses along x, y and z are 1.24, 1.31 and 0.79 per electron mass.
The relaxation and the bands in r²SCAN+rVV10 took 1428 s on 16 CPU cores (AMD EPYC).
In our DFT code, on that code's own k-mesh, r²SCAN without rVV10 gives a gap of 1.88 eV and the hybrid with 29.8% exact exchange 4.37 eV. That share is 1/ε∞, with ε∞ = 3.36 from r²SCAN's linear response for S13, since this one's own ε∞ wasn't calculated. Adding the shift gives 4.33 eV.
The bands nearest the valence top, in eV from it:
Γ: -1.52 -1.40 -1.31 -1.31 -1.29 -1.19 -0.81 0.00 1.83 2.57 3.14 3.57 4.39 4.73 4.76 4.89
X: -1.49 -1.49 -0.94 -0.94 -0.83 -0.83 -0.70 -0.70 3.31 3.31 3.48 3.48 4.93 4.93 5.32 5.32
S: -1.38 -1.38 -1.07 -1.07 -0.86 -0.86 -0.58 -0.58 3.41 3.41 3.72 3.72 4.46 4.46 4.54 4.54
Y: -1.51 -1.51 -1.45 -1.45 -0.87 -0.87 -0.74 -0.74 2.56 2.56 3.44 3.44 4.55 4.55 5.06 5.06
Z: -1.47 -1.40 -1.35 -1.33 -1.30 -1.20 -0.80 0.00 2.12 2.36 2.98 3.29 4.70 4.73 4.79 5.07
U: -1.47 -1.47 -0.94 -0.94 -0.83 -0.83 -0.72 -0.72 3.23 3.23 3.58 3.58 4.93 4.93 5.30 5.30
R: -1.39 -1.39 -1.10 -1.10 -0.85 -0.85 -0.56 -0.56 3.28 3.28 3.77 3.77 4.45 4.45 4.80 4.80
T: -1.52 -1.52 -1.43 -1.43 -0.85 -0.85 -0.76 -0.76 2.81 2.81 2.96 2.96 4.66 4.66 5.23 5.23
0.25 of the way from Γ to X: -1.51 -1.42 -1.39 -1.28 -1.20 -1.11 -0.80 -0.06 2.04 2.63 3.28 3.87 4.49 4.83 4.88 5.26
0.5 of the way from Γ to X: -1.52 -1.48 -1.44 -1.10 -1.06 -1.00 -0.78 -0.21 2.49 2.76 3.58 4.40 4.60 5.11 5.20 5.58
0.75 of the way from Γ to X: -1.50 -1.48 -1.23 -0.96 -0.94 -0.85 -0.73 -0.47 2.97 2.97 3.64 4.09 4.82 5.08 5.18 5.56
0.25 of the way from X to S: -1.50 -1.50 -0.95 -0.95 -0.84 -0.84 -0.68 -0.68 3.33 3.33 3.50 3.50 4.83 4.83 5.23 5.23
0.5 of the way from X to S: -1.48 -1.48 -0.99 -0.99 -0.86 -0.86 -0.63 -0.63 3.37 3.37 3.56 3.56 4.63 4.63 4.97 4.97
0.75 of the way from X to S: -1.42 -1.42 -1.04 -1.04 -0.86 -0.86 -0.59 -0.59 3.40 3.40 3.67 3.67 4.49 4.49 4.70 4.70
0.25 of the way from S to Y: -1.42 -1.42 -1.10 -1.10 -0.97 -0.97 -0.54 -0.54 3.25 3.25 3.73 3.73 4.55 4.55 4.95 4.95
0.5 of the way from S to Y: -1.47 -1.47 -1.34 -1.34 -0.95 -0.95 -0.58 -0.58 2.98 2.98 3.63 3.63 5.06 5.06 5.19 5.19
0.75 of the way from S to Y: -1.50 -1.50 -1.45 -1.45 -0.90 -0.90 -0.69 -0.69 2.70 2.70 3.51 3.51 4.76 4.76 5.21 5.21
0.25 of the way from Y to Γ: -1.51 -1.50 -1.47 -1.42 -1.02 -0.91 -0.77 -0.53 2.31 2.71 3.42 3.46 4.46 4.56 4.84 5.29
0.5 of the way from Y to Γ: -1.50 -1.46 -1.45 -1.40 -1.17 -1.00 -0.78 -0.28 2.07 2.70 3.33 3.52 4.44 4.48 4.75 5.28
0.75 of the way from Y to Γ: -1.51 -1.40 -1.38 -1.36 -1.25 -1.11 -0.80 -0.08 1.90 2.62 3.20 3.56 4.42 4.57 4.75 5.08
0.25 of the way from Γ to Z: -1.52 -1.40 -1.32 -1.30 -1.29 -1.19 -0.81 0.00 1.86 2.59 3.05 3.56 4.41 4.73 4.81 4.95
0.5 of the way from Γ to Z: -1.52 -1.40 -1.33 -1.31 -1.29 -1.19 -0.80 0.00 1.94 2.61 2.88 3.49 4.46 4.73 4.90 4.99
0.75 of the way from Γ to Z: -1.49 -1.40 -1.34 -1.32 -1.30 -1.20 -0.80 0.00 2.04 2.48 2.91 3.38 4.58 4.73 4.91 5.01
0.25 of the way from Z to U: -1.47 -1.43 -1.41 -1.28 -1.20 -1.10 -0.79 -0.05 2.30 2.52 3.12 3.61 4.70 4.86 5.03 5.15
0.5 of the way from Z to U: -1.50 -1.50 -1.44 -1.09 -1.05 -0.99 -0.77 -0.18 2.70 2.76 3.56 4.22 4.60 4.98 5.32 5.39
0.75 of the way from Z to U: -1.49 -1.47 -1.27 -0.95 -0.93 -0.87 -0.74 -0.43 2.94 3.16 3.79 3.83 4.71 5.00 5.26 5.44
0.25 of the way from U to R: -1.48 -1.48 -0.96 -0.96 -0.84 -0.84 -0.69 -0.69 3.25 3.25 3.60 3.60 4.83 4.83 5.28 5.28
0.5 of the way from U to R: -1.47 -1.47 -1.01 -1.01 -0.85 -0.85 -0.63 -0.63 3.27 3.27 3.65 3.65 4.64 4.64 5.12 5.12
0.75 of the way from U to R: -1.42 -1.42 -1.07 -1.07 -0.85 -0.85 -0.58 -0.58 3.28 3.28 3.73 3.73 4.49 4.49 4.91 4.91
0.25 of the way from R to T: -1.43 -1.43 -1.12 -1.12 -0.95 -0.95 -0.53 -0.53 3.23 3.23 3.84 3.84 4.49 4.49 4.92 4.92
0.5 of the way from R to T: -1.48 -1.48 -1.33 -1.33 -0.94 -0.94 -0.57 -0.57 3.09 3.09 3.60 3.60 4.81 4.81 5.19 5.19
0.75 of the way from R to T: -1.52 -1.52 -1.44 -1.44 -0.88 -0.88 -0.69 -0.69 2.94 2.94 3.13 3.13 4.85 4.85 5.22 5.22
0.25 of the way from T to Z: -1.52 -1.51 -1.46 -1.41 -1.00 -0.91 -0.78 -0.53 2.61 2.72 2.99 3.13 4.56 4.72 5.19 5.24
0.5 of the way from T to Z: -1.49 -1.47 -1.46 -1.39 -1.16 -1.01 -0.78 -0.28 2.38 2.54 3.03 3.25 4.50 4.77 5.12 5.14
0.75 of the way from T to Z: -1.51 -1.40 -1.39 -1.37 -1.26 -1.12 -0.79 -0.08 2.19 2.41 3.00 3.29 4.56 4.79 4.93 5.08
0.25 of the way from X to U: -1.49 -1.49 -0.94 -0.94 -0.83 -0.83 -0.70 -0.70 3.29 3.29 3.50 3.50 4.93 4.93 5.32 5.32
0.5 of the way from X to U: -1.48 -1.48 -0.94 -0.94 -0.83 -0.83 -0.71 -0.71 3.26 3.26 3.54 3.54 4.92 4.92 5.33 5.33
0.75 of the way from X to U: -1.47 -1.47 -0.94 -0.94 -0.83 -0.83 -0.72 -0.72 3.24 3.24 3.57 3.57 4.92 4.92 5.32 5.32
0.25 of the way from Y to T: -1.51 -1.51 -1.45 -1.45 -0.87 -0.87 -0.74 -0.74 2.58 2.58 3.38 3.38 4.54 4.54 5.12 5.12
0.5 of the way from Y to T: -1.52 -1.52 -1.44 -1.44 -0.86 -0.86 -0.75 -0.75 2.63 2.63 3.25 3.25 4.56 4.56 5.21 5.21
0.75 of the way from Y to T: -1.52 -1.52 -1.43 -1.43 -0.85 -0.85 -0.76 -0.76 2.73 2.73 3.08 3.08 4.62 4.62 5.24 5.24
0.25 of the way from S to R: -1.38 -1.38 -1.08 -1.08 -0.86 -0.86 -0.57 -0.57 3.39 3.39 3.73 3.73 4.46 4.46 4.58 4.58
0.5 of the way from S to R: -1.39 -1.39 -1.08 -1.08 -0.85 -0.85 -0.57 -0.57 3.34 3.34 3.75 3.75 4.46 4.46 4.67 4.67
0.75 of the way from S to R: -1.39 -1.39 -1.09 -1.09 -0.85 -0.85 -0.57 -0.57 3.30 3.30 3.76 3.76 4.45 4.45 4.76 4.76
The density of states per eV and atom, smeared by 0.1 eV, against the energy in eV from the valence top. An orbital's share counts only what lies in the atoms' spheres. Energies with no states are left out. Columns: total, B p, O p, Cu p, Cu d, Rb d.
-8.0: 0.04 0.00 0.02 0.00 0.00 0.00
-7.8: 0.47 0.04 0.25 0.00 0.05 0.00
-7.6: 0.54 0.05 0.29 0.01 0.05 0.00
-7.4: 0.36 0.04 0.20 0.01 0.03 0.00
-7.2: 0.44 0.04 0.24 0.01 0.03 0.00
-7.0: 0.73 0.08 0.40 0.03 0.04 0.00
-6.8: 0.46 0.05 0.25 0.01 0.02 0.00
-6.6: 0.46 0.05 0.23 0.01 0.03 0.00
-6.4: 0.27 0.03 0.14 0.00 0.02 0.00
-6.2: 0.40 0.04 0.21 0.01 0.03 0.00
-6.0: 0.12 0.01 0.07 0.00 0.01 0.00
-5.8: 0.01 0.00 0.00 0.00 0.00 0.00
-5.6: 0.17 0.01 0.10 0.00 0.01 0.00
-5.4: 0.48 0.03 0.28 0.01 0.04 0.00
-5.2: 0.37 0.02 0.22 0.01 0.03 0.00
-5.0: 0.24 0.01 0.14 0.01 0.02 0.00
-4.8: 0.31 0.01 0.17 0.01 0.04 0.00
-4.6: 0.89 0.02 0.49 0.02 0.15 0.00
-4.4: 0.94 0.01 0.54 0.02 0.14 0.00
-4.2: 0.75 0.01 0.45 0.02 0.09 0.00
-4.0: 0.88 0.00 0.50 0.02 0.12 0.00
-3.8: 1.00 0.00 0.58 0.03 0.15 0.00
-3.6: 0.71 0.00 0.42 0.02 0.10 0.00
-3.4: 0.34 0.00 0.21 0.01 0.04 0.00
-3.2: 0.06 0.00 0.04 0.00 0.01 0.00
-3.0: 0.01 0.00 0.00 0.00 0.01 0.00
-2.8: 0.07 0.00 0.00 0.00 0.04 0.00
-2.6: 0.16 0.00 0.01 0.00 0.09 0.00
-2.4: 0.44 0.00 0.02 0.00 0.33 0.00
-2.2: 1.47 0.00 0.03 0.00 1.24 0.00
-2.0: 1.42 0.00 0.04 0.01 1.23 0.00
-1.8: 2.50 0.01 0.09 0.01 2.21 0.00
-1.6: 2.71 0.01 0.10 0.01 2.42 0.00
-1.4: 1.86 0.01 0.11 0.00 1.61 0.00
-1.2: 0.66 0.00 0.06 0.00 0.51 0.00
-1.0: 1.08 0.01 0.15 0.00 0.80 0.00
-0.8: 0.94 0.00 0.14 0.00 0.66 0.00
-0.6: 0.45 0.00 0.06 0.00 0.31 0.00
-0.4: 0.26 0.00 0.04 0.00 0.17 0.00
-0.2: 0.17 0.00 0.03 0.00 0.11 0.00
0.0: 0.06 0.00 0.01 0.00 0.04 0.00
1.8: 0.01 0.00 0.00 0.00 0.00 0.00
2.0: 0.04 0.00 0.00 0.00 0.01 0.00
2.2: 0.08 0.00 0.01 0.00 0.02 0.00
2.4: 0.11 0.00 0.01 0.00 0.03 0.00
2.6: 0.17 0.00 0.02 0.01 0.05 0.00
2.8: 0.36 0.01 0.04 0.02 0.09 0.01
3.0: 0.32 0.00 0.04 0.02 0.07 0.01
3.2: 0.42 0.01 0.04 0.04 0.06 0.02
3.4: 0.40 0.01 0.04 0.04 0.04 0.02
3.6: 0.36 0.01 0.04 0.05 0.02 0.01
3.8: 0.34 0.01 0.04 0.05 0.02 0.01
4.0: 0.13 0.00 0.01 0.02 0.01 0.01
4.2: 0.10 0.00 0.01 0.01 0.01 0.01
4.4: 0.20 0.01 0.02 0.01 0.01 0.03
4.6: 0.58 0.02 0.06 0.04 0.04 0.08
4.8: 0.48 0.02 0.05 0.03 0.03 0.06
5.0: 0.72 0.02 0.07 0.05 0.04 0.09
5.2: 0.41 0.01 0.04 0.03 0.03 0.04
5.4: 0.52 0.02 0.08 0.03 0.04 0.06
5.6: 0.48 0.03 0.08 0.03 0.03 0.05
5.8: 0.32 0.02 0.04 0.02 0.01 0.03
6.0: 0.23 0.02 0.02 0.01 0.01 0.03
6.2: 0.26 0.02 0.02 0.02 0.01 0.04
6.4: 0.25 0.02 0.02 0.02 0.01 0.04
6.6: 0.40 0.03 0.03 0.02 0.01 0.06
6.8: 0.45 0.04 0.03 0.03 0.02 0.09
7.0: 0.47 0.04 0.04 0.03 0.01 0.09
7.2: 0.47 0.04 0.03 0.03 0.01 0.10
7.4: 0.26 0.01 0.02 0.01 0.01 0.06
7.6: 0.37 0.01 0.02 0.02 0.01 0.09
7.8: 0.31 0.01 0.02 0.02 0.01 0.08
8.0: 0.21 0.01 0.01 0.01 0.01 0.05
8.2: 0.32 0.01 0.02 0.02 0.01 0.08
8.4: 0.47 0.02 0.03 0.03 0.02 0.12
8.6: 0.48 0.01 0.03 0.04 0.01 0.13
8.8: 0.38 0.01 0.02 0.02 0.01 0.11

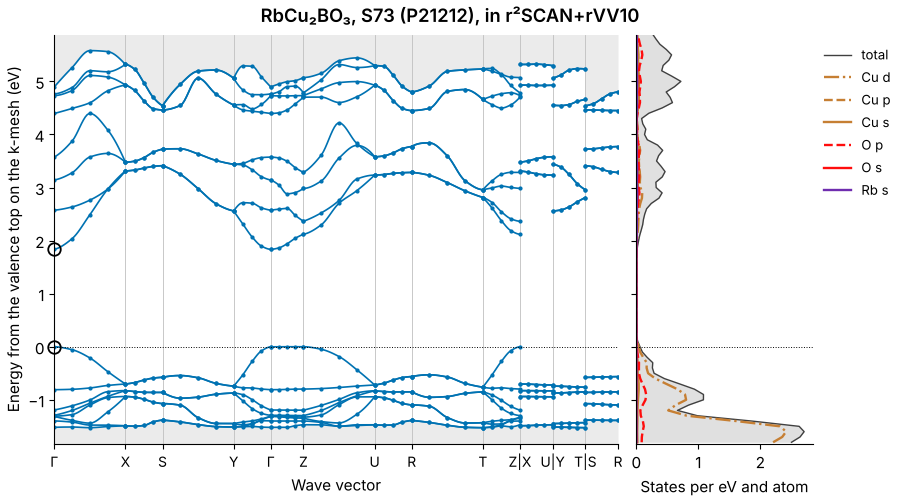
Bands and density of states of S73, in its cell of 14 atoms. The gap is 1.83 eV and direct. The valence top lies at Γ with most weight on Cu d, and the conduction bottom at Γ with most on Cu d. Dots are calculated levels and lines join them in order of energy; only 16 bands round the valence top were kept, and any others lie in the grey areas. Rings mark the band edges.

S8, an ordered state, has 56 atoms in the cell that was calculated.
Its relaxation, from the learned potential's structure, with the volume in Å³/atom, the pressure in GPa, the largest force in eV/Å and the energy in meV/atom above the last step's:
17.636 -0.89 0.223 +1.87
17.453 -0.63 0.216 +1.42
17.315 -0.20 0.077 +0.24
17.230 -0.05 0.022 +0.01
17.167 -0.05 0.031 +0.01
16.995 +0.19 0.079 +0.22
17.130 +0.15 0.013 +0.01
17.158 +0.04 0.013 0.00
Relaxed:
P1; a 4.205, b 11.407, c 20.032, α 90.1, β 90.0, γ 90.0
Rb 0.001 0.406 0.499
Rb 0.001 0.652 0.753
Rb 0.003 0.139 0.748
Rb 0.002 0.149 0.995
Rb 0.000 0.633 0.002
Rb 0.002 0.148 0.245
Rb 0.001 0.663 0.250
Rb 0.002 0.909 0.504
Cu 0.502 0.391 0.996
Cu 0.502 0.897 0.750
Cu 0.507 0.270 0.871
Cu 0.502 0.025 0.625
Cu 0.501 0.525 0.626
Cu 0.500 0.770 0.876
Cu 0.503 0.393 0.749
Cu 0.501 0.891 0.999
Cu 0.501 0.157 0.499
Cu 0.502 0.380 0.255
Cu 0.502 0.787 0.378
Cu 0.497 0.510 0.123
Cu 0.503 0.009 0.121
Cu 0.501 0.288 0.375
Cu 0.502 0.925 0.243
Cu 0.502 0.657 0.500
B 0.502 0.279 0.626
B 0.502 0.020 0.877
B 0.502 0.771 0.624
B 0.503 0.522 0.871
B 0.502 0.759 0.122
B 0.501 0.543 0.376
B 0.500 0.263 0.123
B 0.502 0.030 0.376
O 0.500 0.171 0.589
O 0.504 0.121 0.841
O 0.500 0.622 0.907
O 0.501 0.672 0.661
O 0.504 0.879 0.660
O 0.501 0.916 0.839
O 0.501 0.378 0.590
O 0.512 0.417 0.907
O 0.504 0.267 0.693
O 0.502 0.016 0.944
O 0.501 0.519 0.803
O 0.503 0.781 0.557
O 0.501 0.765 0.054
O 0.501 0.643 0.340
O 0.502 0.140 0.409
O 0.502 0.158 0.090
O 0.503 0.273 0.190
O 0.501 0.436 0.340
O 0.503 0.862 0.160
O 0.502 0.933 0.414
O 0.501 0.656 0.156
O 0.501 0.532 0.444
O 0.502 0.035 0.308
O 0.491 0.365 0.084
Rb has 4 O at 2.76–2.83 Å; Cu has 2 O at 1.79–1.85 Å; B has 3 O at 1.35–1.43 Å.
By those neighbours, the Rb polyhedra share edges with one another and form chains; the Cu polyhedra share corners with one another and form isolated groups; no two B share an anion. All the bonds between cations and anions together form a three-dimensional network.

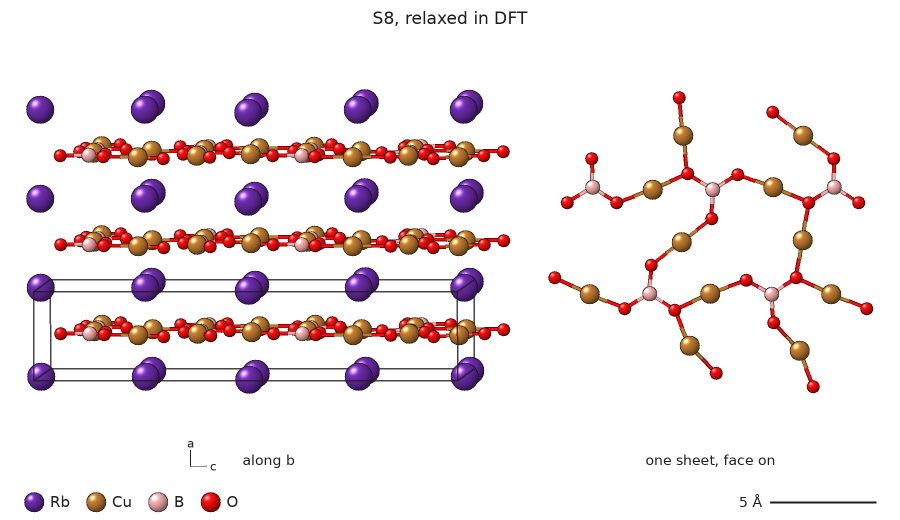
S8, relaxed in DFT, seen along b (left) and as one sheet, face on (right), with its conventional cell outlined. The bonds of Rb are left out.

Volume 17.16 Å³/atom. Energy +18.3 meV/atom above DFT's lowest, where the learned potential had +8.8 above its own lowest of these.
On the final k-mesh, 6×2×1, the largest force is 0.025 eV/Å.
The gap is 1.67 eV, and the smallest direct one 1.85 eV.
The valence top lies at k = (0.500, 0.000, 0.000) in the calculated cell's axes, and is 72% Cu d, 16% O p and 11% Cu s. Its inverse masses along x, y and z are 0.25, 0.28 and -1.20 per electron mass.
The conduction bottom lies at k = (0.000, 0.000, 0.000) in the calculated cell's axes, and is 60% Cu d, 14% O s, 8% O p, 7% Rb s and 6% Cu s. Its inverse masses along x, y and z are 0.50, 1.42 and 0.62 per electron mass.
The relaxation and the bands in r²SCAN+rVV10 took 3612 s on 60 CPU cores (AMD EPYC).
In our DFT code, on that code's own k-mesh, r²SCAN without rVV10 gives a gap of 1.72 eV and the hybrid with 29.8% exact exchange 4.19 eV. That share is 1/ε∞, with ε∞ = 3.36 from r²SCAN's linear response for S13, since this one's own ε∞ wasn't calculated. Adding the shift gives 4.14 eV.
The density of states per eV and atom, smeared by 0.1 eV, against the energy in eV from the valence top. An orbital's share counts only what lies in the atoms' spheres. Energies with no states are left out. Columns: total, B p, O p, Cu p, Cu d, Rb d.
-8.0: 0.09 0.01 0.05 0.00 0.01 0.00
-7.8: 0.43 0.05 0.24 0.01 0.06 0.00
-7.6: 0.45 0.05 0.25 0.01 0.05 0.00
-7.4: 0.31 0.04 0.18 0.01 0.03 0.00
-7.2: 0.48 0.06 0.28 0.02 0.03 0.00
-7.0: 0.27 0.03 0.16 0.01 0.02 0.00
-6.8: 0.38 0.05 0.22 0.02 0.02 0.00
-6.6: 0.34 0.04 0.20 0.01 0.02 0.00
-6.4: 0.13 0.01 0.07 0.00 0.01 0.00
-6.2: 0.23 0.02 0.11 0.00 0.03 0.00
-6.0: 0.63 0.05 0.32 0.01 0.06 0.00
-5.8: 0.69 0.06 0.36 0.01 0.07 0.00
-5.6: 0.44 0.03 0.25 0.01 0.05 0.00
-5.4: 0.16 0.01 0.09 0.01 0.02 0.00
-5.2: 0.30 0.01 0.18 0.01 0.04 0.00
-5.0: 0.25 0.01 0.15 0.01 0.03 0.00
-4.8: 0.31 0.01 0.18 0.02 0.04 0.00
-4.6: 0.37 0.01 0.20 0.01 0.06 0.00
-4.4: 0.66 0.01 0.34 0.01 0.13 0.00
-4.2: 0.87 0.01 0.48 0.02 0.14 0.00
-4.0: 0.66 0.01 0.38 0.02 0.09 0.00
-3.8: 0.47 0.00 0.26 0.01 0.09 0.00
-3.6: 0.80 0.00 0.43 0.01 0.17 0.00
-3.4: 0.62 0.00 0.34 0.01 0.12 0.00
-3.2: 0.50 0.00 0.29 0.01 0.08 0.00
-3.0: 0.44 0.00 0.24 0.01 0.08 0.00
-2.8: 0.30 0.00 0.08 0.01 0.15 0.00
-2.6: 0.48 0.00 0.07 0.01 0.30 0.00
-2.4: 1.28 0.00 0.04 0.00 1.07 0.00
-2.2: 1.77 0.00 0.05 0.01 1.53 0.00
-2.0: 1.87 0.00 0.06 0.01 1.58 0.00
-1.8: 1.62 0.00 0.06 0.00 1.37 0.00
-1.6: 1.86 0.01 0.11 0.01 1.54 0.00
-1.4: 1.58 0.01 0.12 0.00 1.28 0.00
-1.2: 1.16 0.01 0.12 0.00 0.89 0.00
-1.0: 1.00 0.01 0.16 0.00 0.71 0.00
-0.8: 0.86 0.00 0.16 0.00 0.59 0.00
-0.6: 0.28 0.00 0.05 0.00 0.18 0.00
-0.4: 0.14 0.00 0.02 0.00 0.08 0.00
-0.2: 0.16 0.00 0.02 0.00 0.10 0.00
0.0: 0.08 0.00 0.01 0.00 0.06 0.00
1.6: 0.01 0.00 0.00 0.00 0.01 0.00
1.8: 0.05 0.00 0.00 0.00 0.01 0.00
2.0: 0.10 0.00 0.01 0.00 0.03 0.00
2.2: 0.20 0.00 0.02 0.01 0.04 0.00
2.4: 0.20 0.00 0.02 0.01 0.04 0.00
2.6: 0.21 0.00 0.02 0.02 0.03 0.00
2.8: 0.20 0.00 0.02 0.02 0.03 0.00
3.0: 0.30 0.00 0.03 0.03 0.04 0.01
3.2: 0.50 0.00 0.05 0.05 0.07 0.02
3.4: 0.51 0.01 0.05 0.05 0.07 0.02
3.6: 0.48 0.01 0.05 0.05 0.07 0.02
3.8: 0.19 0.00 0.02 0.02 0.02 0.01
4.0: 0.18 0.00 0.01 0.02 0.02 0.01
4.2: 0.26 0.00 0.02 0.03 0.02 0.01
4.4: 0.34 0.00 0.03 0.03 0.03 0.02
4.6: 0.39 0.00 0.04 0.03 0.04 0.02
4.8: 0.36 0.01 0.04 0.03 0.03 0.02
5.0: 0.39 0.01 0.04 0.03 0.02 0.03
5.2: 0.50 0.02 0.06 0.03 0.02 0.04
5.4: 0.55 0.03 0.08 0.03 0.02 0.04
5.6: 0.43 0.03 0.06 0.03 0.02 0.03
5.8: 0.29 0.01 0.02 0.03 0.01 0.02
6.0: 0.22 0.01 0.01 0.02 0.01 0.02
6.2: 0.20 0.01 0.01 0.02 0.01 0.02
6.4: 0.17 0.01 0.01 0.02 0.01 0.02
6.6: 0.23 0.01 0.02 0.02 0.01 0.02
6.8: 0.35 0.02 0.03 0.03 0.02 0.04
7.0: 0.41 0.03 0.03 0.02 0.02 0.06
7.2: 0.45 0.04 0.03 0.02 0.02 0.07
7.4: 0.45 0.04 0.03 0.01 0.01 0.09
7.6: 0.50 0.04 0.04 0.02 0.01 0.10

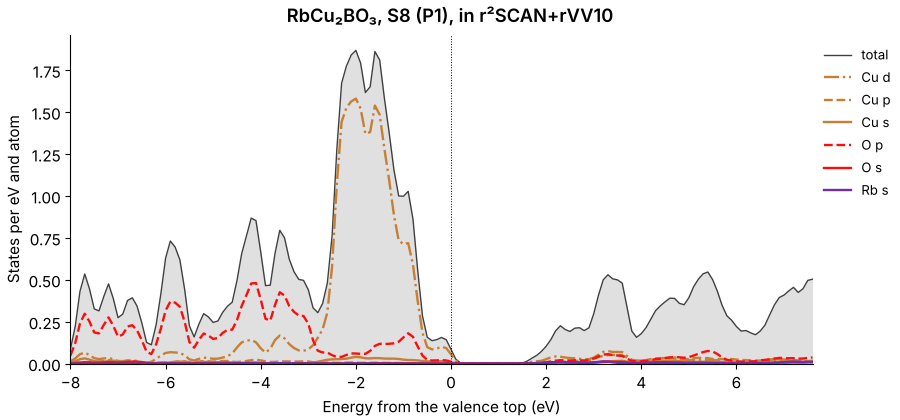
Density of states of S8, smeared by 0.1 eV. The gap on the k-mesh is 1.67 eV. The valence top has most weight on Cu d, and the conduction bottom on Cu d. No bands along a path were calculated for this cell of 56 atoms.

S91, an ordered state, has 28 atoms in the cell that was calculated.
Relaxed:
Pbam; a 9.325, b 14.395, c 3.794, α 90.0, β 90.0, γ 90.0
Rb 4g 0.626 0.854 0.000
Cu 4h 0.867 0.008 0.500
Cu 4h 0.224 0.318 0.500
B 4h 0.960 0.828 0.500
O 4h 0.098 0.867 0.500
O 4h 0.952 0.733 0.500
O 4h 0.841 0.883 0.500
Rb has 4 O at 2.79 Å; Cu has 2 O at 1.80–1.83 Å; B has 3 O at 1.37–1.40 Å; Cu–Cu contacts of 2.49 Å.
By those neighbours, the Rb polyhedra share edges with one another and form chains; the Cu polyhedra share corners with one another and form isolated groups; no two B share an anion. All the bonds between cations and anions together form a three-dimensional network.
Volume 18.19 Å³/atom. Energy +36.6 meV/atom above DFT's lowest, where the learned potential had +21.4 above its own lowest of these.
On the final k-mesh, 6×3×2, the largest force is 0.014 eV/Å.
The gap is 1.44 eV, and the smallest direct one 1.83 eV.
The valence top lies at Z, and is 69% Cu d, 17% O p and 13% Cu s. Its inverse masses along x, y and z are 0.41, 0.66 and 0.46 per electron mass.
The conduction bottom lies at Γ, and is 27% Cu d, 18% Rb s, 18% Cu p, 16% O p and 6% Rb d. Its inverse masses along x, y and z are 0.88, 0.50 and 0.90 per electron mass.
The relaxation and the bands in r²SCAN+rVV10 took 1763 s on 60 CPU cores (Intel(R) Xeon(R) Processor).
In our DFT code, on that code's own k-mesh, r²SCAN without rVV10 gives a gap of 1.60 eV and the hybrid with 29.8% exact exchange 3.62 eV. That share is 1/ε∞, with ε∞ = 3.36 from r²SCAN's linear response for S13, since this one's own ε∞ wasn't calculated. Adding the shift gives 3.46 eV.
